# The electronic structure of NaZn2AsSe, state by state (part 2 of 2)

The nominal charges in NaZn2AsSe are Na +1, Zn +2, As -3 and Se -2. A search with a learned interatomic potential found its low states, of which a few were chosen to stand for the rest. The states were relaxed in DFT (VASP 6.6.1, r²SCAN+rVV10, PAW, a cutoff of 600 eV, no spin-orbit coupling and no U), keeping their symmetry. They were picked by the potential's energies, as the lowest states of the close polymorphs and of some unlike ones, with samples of the orderings, so some low states are left out. The relaxations used a coarser k-mesh than the final energies and bands. A structure is given by its space group, its conventional cell in Å and degrees, and one atom of each site, with its Wyckoff position and fractional coordinates. Wave vectors and meshes refer to the primitive cell that was calculated, which isn't always the one printed. An atom's neighbours are those within 1.2 times the distance of its nearest, with each distance scaled by the two atoms' covalent radii, and any within the sum of those radii.

F2-56, an ordering of polymorph F2, has 30 atoms in the cell that was calculated.
Its relaxation, from the learned potential's structure, with the volume in Å³/atom, the pressure in GPa, the largest force in eV/Å and the energy in meV/atom above the last step's:
21.548 -0.74 1.583 +64.01
21.119 -0.37 1.596 +61.07
20.961 -0.07 1.132 +28.86
21.012 +0.10 0.567 +9.12
20.895 +0.54 0.692 +3.71
20.932 +0.57 0.530 +1.32
21.216 -0.14 0.252 +0.30
21.025 +0.27 0.197 +0.23
20.912 +0.48 0.141 +0.34
21.044 +0.26 0.040 0.00
Relaxed:
Cm; a 7.078, b 4.086, c 43.722, α 90.0, β 93.1, γ 90.0
Na 2a 0.927 0.000 0.774
Na 2a 0.868 0.000 0.608
Na 2a 0.703 0.000 0.110
Na 2a 0.149 0.500 0.945
Na 2a 0.812 0.000 0.442
Na 2a 0.757 0.000 0.276
Zn 2a 0.127 0.500 0.876
Zn 2a 0.277 0.000 0.823
Zn 2a 0.071 0.500 0.709
Zn 2a 0.221 0.000 0.661
Zn 2a 0.906 0.500 0.223
Zn 2a 0.057 0.000 0.176
Zn 2a 0.852 0.500 0.057
Zn 2a 0.004 0.000 0.010
Zn 2a 0.013 0.500 0.543
Zn 2a 0.164 0.000 0.495
Zn 2a 0.957 0.500 0.377
Zn 2a 0.108 0.000 0.329
As 2a 0.109 0.500 0.820
As 2a 0.051 0.500 0.652
As 2a 0.076 0.000 0.232
As 2a 0.022 0.000 0.066
As 2a 0.994 0.500 0.487
As 2a 0.939 0.500 0.321
Se 2a 0.968 0.000 0.899
Se 2a 0.246 0.000 0.731
Se 2a 0.883 0.500 0.153
Se 2a 0.330 0.000 0.988
Se 2a 0.187 0.000 0.565
Se 2a 0.131 0.000 0.399
Na has 6 As/Se at 2.99–3.10 Å; Zn has 3 or 4 As/Se at 2.37–2.56 Å.
By those neighbours, the Na polyhedra share edges with one another and form sheets; the Zn polyhedra share corners with one another and form sheets. All the bonds between cations and anions together form a three-dimensional network.

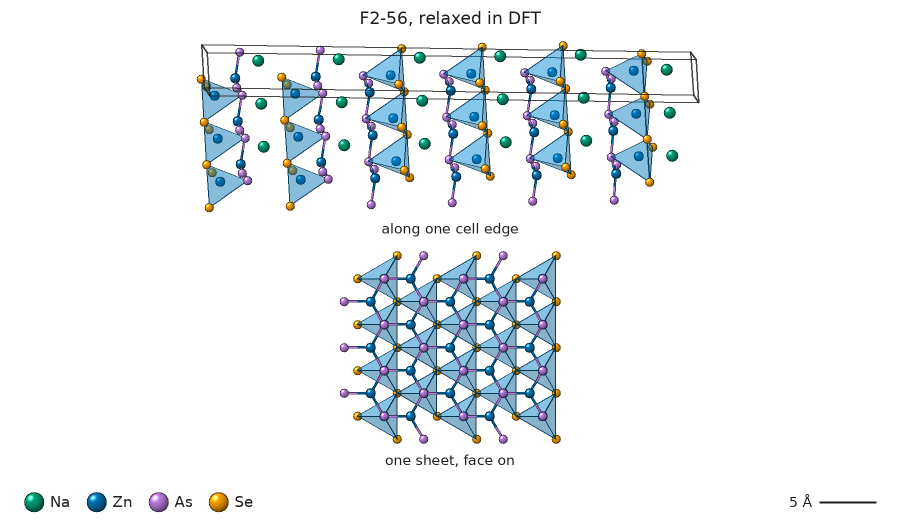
F2-56, relaxed in DFT, seen along one cell edge (above) and as one sheet, face on (below), with its smallest cell outlined. Polyhedra are drawn round Zn where four to nine neighbours enclose it, and the bonds of Na are left out.

Volume 21.04 Å³/atom. Energy +3.7 meV/atom above DFT's lowest, where the learned potential had +7.8 above its own lowest of these.
On the final k-mesh, 9×9×1, the largest force is 0.043 eV/Å.
The gap is 0.75 eV, and direct.
The valence top lies at Γ, and is 67% As p, 14% Zn p, 14% Zn d and 4% Se p, 2-fold degenerate or nearly so. Its inverse masses along x, y and z, as a mean over those bands, are 3.79, 3.96 and 0.00 per electron mass.
The conduction bottom lies at Γ, and is 51% Zn s, 30% Se s, 5% Na s, 3% Zn p and 3% As p. Its inverse masses along x, y and z are 6.38, 6.37 and 2.80 per electron mass.
The relaxation and the bands in r²SCAN+rVV10 took 8709 s on 60 CPU cores (Intel(R) Xeon(R) Processor), not counting earlier runs of it.
In our DFT code, on that code's own k-mesh, r²SCAN without rVV10 gives a gap of 0.79 eV and the hybrid with 14.1% exact exchange 1.53 eV. That share is 1/ε∞, with ε∞ = 7.09 from r²SCAN's linear response for S4, since this one's own ε∞ wasn't calculated. Adding the shift gives 1.49 eV.
The bands nearest the valence top, in eV from it:
Γ: -0.20 -0.20 -0.17 -0.17 -0.04 -0.04 0.00 0.00 0.75 0.99 1.04 1.24 1.26 1.46 1.67 1.76
C: -2.47 -2.22 -2.12 -2.02 -1.94 -1.80 -1.71 -1.67 1.94 2.41 2.56 2.85 3.00 3.19 3.22 3.35
C_2: -2.47 -2.22 -2.12 -2.02 -1.94 -1.80 -1.71 -1.67 1.94 2.41 2.56 2.85 3.00 3.19 3.22 3.35
Y_2: -1.76 -1.76 -1.70 -1.66 -1.65 -1.63 -1.54 -1.47 1.58 1.74 1.80 1.91 1.99 2.03 2.17 2.20
M_2: -1.78 -1.76 -1.70 -1.66 -1.65 -1.63 -1.54 -1.47 1.58 1.74 1.80 1.91 2.00 2.02 2.17 2.22
D: -2.47 -2.22 -2.12 -2.01 -1.94 -1.80 -1.71 -1.67 1.94 2.41 2.56 2.84 3.00 3.19 3.23 3.34
D_2: -2.47 -2.22 -2.12 -2.01 -1.94 -1.80 -1.71 -1.67 1.94 2.41 2.56 2.84 3.00 3.19 3.23 3.34
A: -0.20 -0.20 -0.17 -0.17 -0.04 -0.04 0.00 0.00 0.79 0.91 1.10 1.22 1.27 1.47 1.65 1.77
L_2: -1.76 -1.75 -1.70 -1.67 -1.65 -1.63 -1.54 -1.47 1.59 1.73 1.80 1.91 1.99 2.03 2.17 2.20
V_2: -1.78 -1.76 -1.70 -1.66 -1.65 -1.63 -1.54 -1.47 1.59 1.74 1.79 1.91 1.99 2.01 2.17 2.21
0.5 of the way from Γ to C: -1.70 -1.63 -1.61 -1.55 -1.49 -1.39 -1.31 -1.21 2.64 2.68 2.74 2.88 2.93 3.27 3.30 3.45
0.5 of the way from C_2 to Y_2: -2.32 -2.17 -2.06 -1.90 -1.86 -1.76 -1.70 -1.65 1.99 2.19 2.41 2.48 2.71 2.82 3.00 3.12
0.5 of the way from Y_2 to Γ: -1.31 -1.20 -1.13 -1.07 -1.04 -1.02 -0.91 -0.85 2.08 2.17 2.30 2.40 2.47 2.59 2.80 2.89
0.5 of the way from Γ to M_2: -1.34 -1.19 -1.13 -1.07 -1.04 -1.03 -0.91 -0.85 2.09 2.17 2.31 2.40 2.46 2.59 2.80 2.89
0.5 of the way from M_2 to D: -2.32 -2.17 -2.06 -1.91 -1.85 -1.76 -1.70 -1.65 1.99 2.21 2.40 2.44 2.79 2.86 2.91 3.10
0.5 of the way from D_2 to A: -1.71 -1.69 -1.56 -1.52 -1.46 -1.44 -1.30 -1.21 2.64 2.69 2.74 2.90 2.91 3.27 3.30 3.45
0.5 of the way from A to Γ: -0.20 -0.20 -0.17 -0.17 -0.04 -0.04 0.00 0.00 0.77 0.94 1.08 1.23 1.27 1.46 1.66 1.76
0.5 of the way from L_2 to Γ: -1.31 -1.20 -1.13 -1.07 -1.04 -1.03 -0.91 -0.85 2.08 2.17 2.30 2.40 2.46 2.59 2.80 2.89
0.5 of the way from Γ to V_2: -1.34 -1.19 -1.13 -1.07 -1.04 -1.03 -0.91 -0.85 2.09 2.17 2.31 2.39 2.46 2.59 2.80 2.89
The density of states per eV and atom, smeared by 0.1 eV, against the energy in eV from the valence top. An orbital's share counts only what lies in the atoms' spheres. Energies with no states are left out. Columns: total, Se p, As p, Zn s, Zn p, Zn d.
-8.0: 0.10 0.00 0.00 0.00 0.00 0.09
-7.8: 1.88 0.02 0.03 0.01 0.00 1.70
-7.6: 5.70 0.04 0.08 0.03 0.01 5.24
-7.4: 6.16 0.02 0.06 0.02 0.01 5.79
-7.2: 4.14 0.01 0.02 0.01 0.00 3.92
-7.0: 1.71 0.01 0.00 0.01 0.00 1.58
-6.8: 0.31 0.00 0.00 0.00 0.00 0.27
-6.6: 0.01 0.00 0.00 0.00 0.00 0.01
-6.0: 0.05 0.01 0.00 0.01 0.00 0.00
-5.8: 0.20 0.04 0.01 0.04 0.01 0.01
-5.6: 0.38 0.07 0.03 0.07 0.01 0.03
-5.4: 0.50 0.07 0.05 0.10 0.01 0.04
-5.2: 0.62 0.08 0.07 0.12 0.01 0.06
-5.0: 0.59 0.08 0.07 0.11 0.01 0.05
-4.8: 0.47 0.06 0.06 0.08 0.01 0.04
-4.6: 0.32 0.04 0.04 0.05 0.01 0.03
-4.4: 0.20 0.03 0.03 0.03 0.01 0.02
-4.2: 0.27 0.05 0.03 0.02 0.02 0.02
-4.0: 0.20 0.04 0.02 0.01 0.02 0.01
-3.8: 0.21 0.04 0.02 0.01 0.01 0.01
-3.6: 0.39 0.09 0.05 0.02 0.03 0.02
-3.4: 0.58 0.14 0.06 0.02 0.04 0.03
-3.2: 0.57 0.15 0.07 0.02 0.05 0.03
-3.0: 0.55 0.14 0.07 0.01 0.05 0.02
-2.8: 0.71 0.19 0.09 0.02 0.06 0.04
-2.6: 0.60 0.16 0.08 0.02 0.05 0.03
-2.4: 0.34 0.09 0.05 0.01 0.03 0.02
-2.2: 0.50 0.12 0.09 0.01 0.04 0.03
-2.0: 0.66 0.13 0.15 0.01 0.05 0.04
-1.8: 0.85 0.16 0.22 0.02 0.06 0.05
-1.6: 0.83 0.14 0.24 0.01 0.06 0.05
-1.4: 0.52 0.09 0.15 0.01 0.04 0.03
-1.2: 0.30 0.05 0.09 0.01 0.02 0.02
-1.0: 0.23 0.02 0.08 0.01 0.02 0.02
-0.8: 0.14 0.01 0.06 0.00 0.02 0.01
-0.6: 0.05 0.00 0.02 0.00 0.01 0.00
-0.4: 0.09 0.00 0.04 0.00 0.01 0.01
-0.2: 0.07 0.00 0.03 0.00 0.01 0.01
0.0: 0.02 0.00 0.01 0.00 0.00 0.00
1.0: 0.01 0.00 0.00 0.00 0.00 0.00
1.2: 0.01 0.00 0.00 0.00 0.00 0.00
1.4: 0.03 0.00 0.00 0.01 0.00 0.00
1.6: 0.07 0.00 0.00 0.01 0.00 0.00
1.8: 0.14 0.01 0.00 0.03 0.01 0.00
2.0: 0.30 0.01 0.01 0.05 0.03 0.01
2.2: 0.35 0.02 0.01 0.06 0.03 0.01
2.4: 0.47 0.03 0.01 0.08 0.04 0.01
2.6: 0.59 0.04 0.02 0.10 0.04 0.01
2.8: 0.53 0.03 0.03 0.09 0.04 0.01
3.0: 0.52 0.03 0.03 0.07 0.04 0.01
3.2: 0.50 0.03 0.03 0.06 0.04 0.01
3.4: 0.50 0.03 0.04 0.07 0.04 0.01
3.6: 0.54 0.04 0.04 0.07 0.04 0.01
3.8: 0.49 0.03 0.04 0.06 0.04 0.01
4.0: 0.43 0.03 0.03 0.04 0.04 0.01
4.2: 0.43 0.03 0.02 0.03 0.05 0.01
4.4: 0.35 0.02 0.02 0.02 0.04 0.01
4.6: 0.37 0.02 0.02 0.01 0.05 0.01
4.8: 0.56 0.02 0.04 0.03 0.07 0.02
5.0: 0.58 0.02 0.04 0.03 0.07 0.02
5.2: 0.53 0.02 0.03 0.02 0.07 0.02

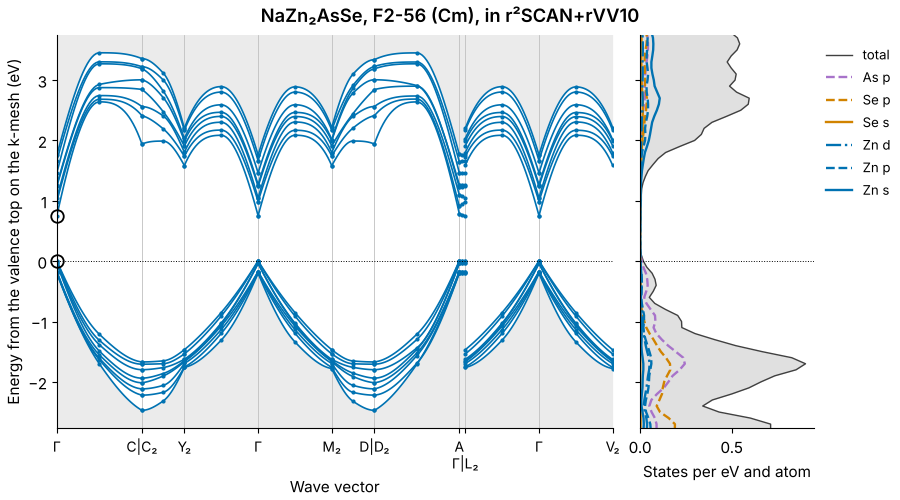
Bands and density of states of F2-56, in its cell of 30 atoms. The gap is 0.75 eV and direct. The valence top lies at Γ with most weight on As p, and the conduction bottom at Γ with most on Zn s. Dots are calculated levels and lines join them in order of energy; only 16 bands round the valence top were kept, and any others lie in the grey areas. Rings mark the band edges.

F3-1, one ordering of polymorph F3, has 60 atoms in the cell that was calculated.
Its relaxation, from the learned potential's structure, with the volume in Å³/atom, the pressure in GPa, the largest force in eV/Å and the energy in meV/atom above the last step's:
21.376 -0.74 0.118 +0.87
21.022 -0.06 0.124 +0.55
20.984 +0.27 0.094 +0.38
21.128 +0.03 0.043 +0.04
21.084 +0.03 0.023 0.00
Relaxed:
P1; a 4.088, b 4.088, c 29.140, α 90.0, β 90.0, γ 60.0
Na 0.332 0.333 0.592
Na 0.667 0.665 0.843
Na 0.671 0.665 0.091
Na 0.665 0.668 0.341
Zn 0.003 0.998 0.012
Zn 0.000 0.999 0.748
Zn 0.335 0.332 0.942
Zn 0.665 0.665 0.667
Zn 0.998 0.000 0.496
Zn 0.000 0.000 0.244
Zn 0.331 0.335 0.415
Zn 0.336 0.333 0.170
As 0.999 0.999 0.663
As 0.337 0.332 0.027
As 0.998 0.001 0.412
As 0.003 0.999 0.160
Se 0.333 0.332 0.780
Se 0.665 0.667 0.529
Se 0.001 0.998 0.909
Se 0.333 0.334 0.278
Na has 6 As/Se at 2.98–3.13 Å; Zn has 3 or 4 As/Se at 2.36–2.56 Å.
By those neighbours, the Na polyhedra share edges with one another and form sheets; the Zn polyhedra share corners with one another and form sheets. All the bonds between cations and anions together form a three-dimensional network.

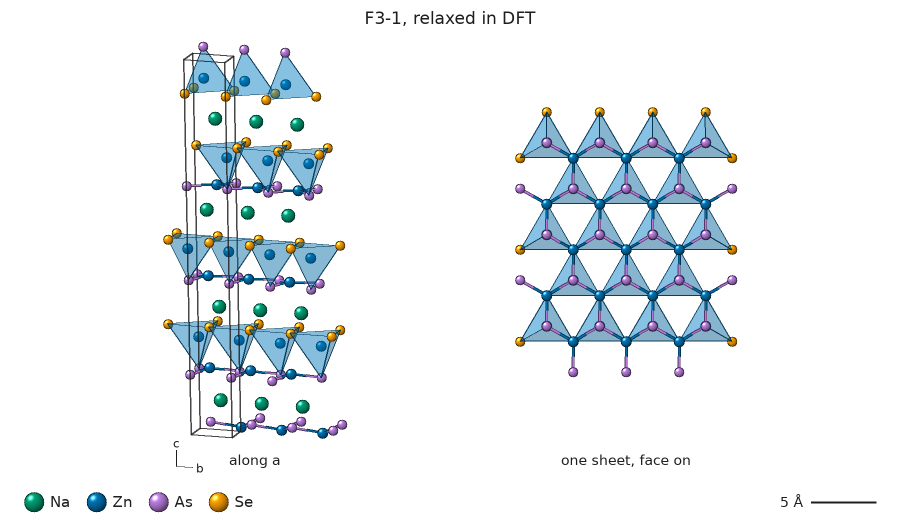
F3-1, relaxed in DFT, seen along a (left) and as one sheet, face on (right), with its conventional cell outlined. Polyhedra are drawn round Zn where four to nine neighbours enclose it, and the bonds of Na are left out.

Volume 21.08 Å³/atom. Energy +2.6 meV/atom above DFT's lowest, where the learned potential had +5.6 above its own lowest of these.
On the final k-mesh, 4×4×1, the largest force is 0.014 eV/Å.
The gap is 0.80 eV, and direct.
The valence top lies at k = (0.000, 0.000, 0.000) in the calculated cell's axes, and is 68% As p, 14% Zn p, 14% Zn d and 4% Se p, 2-fold degenerate or nearly so. Its inverse masses along x, y and z, as a mean over those bands, are 6.12, 6.11 and 0.01 per electron mass.
The conduction bottom lies at k = (0.000, 0.000, 0.000) in the calculated cell's axes, and is 46% Zn s, 31% Se s, 6% As s, 6% Na s and 3% Zn p. Its inverse masses along x, y and z are 6.75, 6.75 and 4.12 per electron mass.
The relaxation and the bands in r²SCAN+rVV10 took 70.97 CPU core-hours.
In our DFT code, on that code's own k-mesh, r²SCAN without rVV10 gives a gap of 0.84 eV and the hybrid with 14.1% exact exchange 1.56 eV. That share is 1/ε∞, with ε∞ = 7.09 from r²SCAN's linear response for S4, since this one's own ε∞ wasn't calculated. Adding the shift gives 1.52 eV.
The r²SCAN and hybrid runs together took 30.5 CPU core-hours.
The density of states per eV and atom, smeared by 0.1 eV, against the energy in eV from the valence top. An orbital's share counts only what lies in the atoms' spheres. Energies with no states are left out. Columns: total, Zn s, Zn p, Zn d, As p, Se p.
-8.0: 0.12 0.00 0.00 0.11 0.00 0.00
-7.8: 1.83 0.01 0.00 1.65 0.04 0.02
-7.6: 5.17 0.02 0.01 4.77 0.07 0.04
-7.4: 6.34 0.02 0.01 5.95 0.05 0.03
-7.2: 4.38 0.01 0.00 4.13 0.02 0.02
-7.0: 1.76 0.01 0.00 1.65 0.00 0.01
-6.8: 0.37 0.00 0.00 0.33 0.00 0.00
-6.6: 0.02 0.00 0.00 0.02 0.00 0.00
-6.0: 0.05 0.01 0.00 0.00 0.00 0.01
-5.8: 0.17 0.03 0.00 0.01 0.02 0.03
-5.6: 0.33 0.06 0.01 0.02 0.03 0.06
-5.4: 0.58 0.12 0.01 0.05 0.05 0.09
-5.2: 0.57 0.11 0.01 0.05 0.06 0.08
-5.0: 0.53 0.10 0.01 0.05 0.07 0.06
-4.8: 0.52 0.09 0.01 0.05 0.07 0.06
-4.6: 0.36 0.06 0.01 0.03 0.05 0.04
-4.4: 0.14 0.02 0.01 0.01 0.02 0.02
-4.2: 0.12 0.01 0.01 0.01 0.01 0.02
-4.0: 0.27 0.02 0.02 0.02 0.03 0.05
-3.8: 0.30 0.02 0.02 0.02 0.04 0.06
-3.6: 0.38 0.02 0.03 0.02 0.05 0.07
-3.4: 0.44 0.02 0.03 0.02 0.06 0.09
-3.2: 0.62 0.02 0.05 0.03 0.08 0.15
-3.0: 0.67 0.02 0.05 0.03 0.07 0.19
-2.8: 0.66 0.02 0.05 0.03 0.08 0.18
-2.6: 0.60 0.01 0.05 0.03 0.08 0.17
-2.4: 0.39 0.01 0.03 0.02 0.05 0.12
-2.2: 0.43 0.01 0.03 0.02 0.06 0.12
-2.0: 0.75 0.02 0.06 0.04 0.18 0.15
-1.8: 0.89 0.02 0.07 0.05 0.24 0.15
-1.6: 0.86 0.02 0.06 0.05 0.24 0.15
-1.4: 0.52 0.01 0.04 0.03 0.14 0.10
-1.2: 0.26 0.00 0.02 0.02 0.08 0.05
-1.0: 0.17 0.00 0.01 0.01 0.06 0.03
-0.8: 0.14 0.00 0.02 0.01 0.06 0.01
-0.6: 0.10 0.00 0.01 0.01 0.04 0.00
-0.4: 0.09 0.00 0.01 0.01 0.04 0.00
-0.2: 0.04 0.00 0.00 0.00 0.02 0.00
0.0: 0.03 0.00 0.00 0.00 0.01 0.00
0.8: 0.01 0.00 0.00 0.00 0.00 0.00
1.2: 0.02 0.00 0.00 0.00 0.00 0.00
1.4: 0.03 0.00 0.00 0.00 0.00 0.00
1.6: 0.05 0.01 0.00 0.00 0.00 0.00
1.8: 0.24 0.03 0.02 0.01 0.00 0.01
2.0: 0.27 0.04 0.03 0.01 0.00 0.01
2.2: 0.41 0.06 0.04 0.01 0.01 0.03
2.4: 0.42 0.06 0.04 0.01 0.01 0.02
2.6: 0.59 0.09 0.05 0.01 0.02 0.04
2.8: 0.43 0.06 0.03 0.01 0.02 0.02
3.0: 0.52 0.08 0.04 0.01 0.03 0.02
3.2: 0.64 0.11 0.04 0.02 0.05 0.03
3.4: 0.48 0.07 0.04 0.01 0.03 0.03
3.6: 0.36 0.05 0.03 0.01 0.02 0.03
3.8: 0.40 0.04 0.03 0.01 0.03 0.03
4.0: 0.37 0.04 0.04 0.01 0.03 0.02
4.2: 0.54 0.05 0.06 0.01 0.04 0.03
4.4: 0.41 0.03 0.05 0.01 0.03 0.02
4.6: 0.46 0.02 0.06 0.01 0.02 0.02
4.8: 0.44 0.01 0.05 0.01 0.02 0.02
5.0: 0.47 0.02 0.06 0.01 0.03 0.02
5.2: 0.70 0.03 0.09 0.02 0.05 0.03
5.4: 0.49 0.02 0.07 0.01 0.03 0.02
5.6: 0.55 0.02 0.08 0.01 0.02 0.03
5.8: 0.60 0.01 0.08 0.02 0.03 0.04

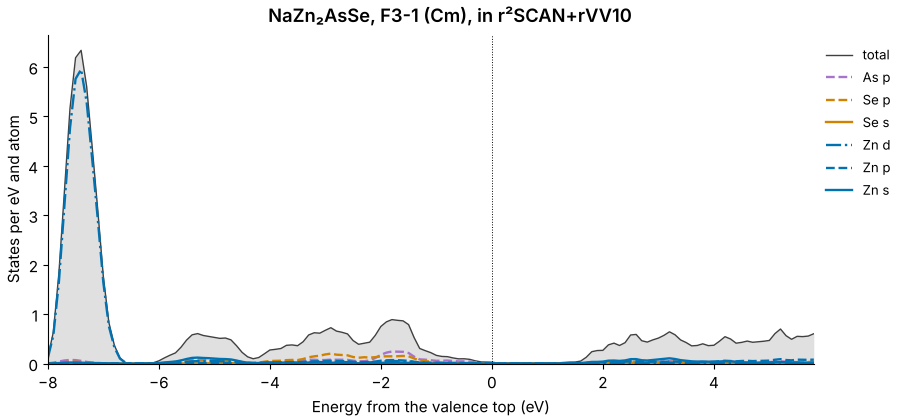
Density of states of F3-1, smeared by 0.1 eV. The gap on the k-mesh is 0.80 eV. The valence top has most weight on As p, and the conduction bottom on Zn s. No bands along a path were calculated for this cell of 60 atoms.

F3-43, an ordering of polymorph F3, has 60 atoms in the cell that was calculated.
Relaxed:
P1; a 7.079, b 7.079, c 29.227, α 85.4, β 87.6, γ 60.0
Na 0.333 0.125 0.411
Na 0.000 0.208 0.159
Na 0.005 0.290 0.909
Na 0.997 0.373 0.662
Na 0.999 0.791 0.410
Na 0.667 0.875 0.159
Na 0.669 0.956 0.909
Na 0.667 0.042 0.662
Na 0.666 0.458 0.410
Na 0.333 0.542 0.159
Na 0.334 0.626 0.909
Na 0.331 0.710 0.662
Zn 0.002 0.932 0.988
Zn 0.000 0.850 0.234
Zn 0.334 0.908 0.061
Zn 0.000 0.491 0.313
Zn 0.999 0.092 0.507
Zn 0.013 0.997 0.755
Zn 0.332 0.065 0.588
Zn 0.321 0.990 0.813
Zn 0.668 0.598 0.989
Zn 0.666 0.516 0.234
Zn 0.000 0.575 0.061
Zn 0.667 0.158 0.313
Zn 0.666 0.758 0.508
Zn 0.665 0.694 0.749
Zn 0.999 0.732 0.588
Zn 0.001 0.670 0.813
Zn 0.335 0.265 0.990
Zn 0.333 0.183 0.234
Zn 0.668 0.241 0.060
Zn 0.333 0.824 0.313
Zn 0.333 0.425 0.508
Zn 0.318 0.346 0.749
Zn 0.665 0.399 0.587
Zn 0.682 0.307 0.819
As 0.333 0.852 0.228
As 0.330 0.020 0.726
As 0.336 0.936 0.976
As 0.998 0.064 0.593
As 0.004 0.975 0.846
As 0.000 0.518 0.228
As 0.999 0.689 0.726
As 0.002 0.602 0.976
As 0.665 0.730 0.593
As 0.667 0.185 0.228
As 0.668 0.270 0.976
As 0.332 0.397 0.593
Se 0.999 0.436 0.476
Se 0.000 0.897 0.094
Se 0.000 0.147 0.345
Se 0.666 0.102 0.476
Se 0.667 0.563 0.094
Se 0.666 0.814 0.345
Se 0.668 0.646 0.843
Se 0.332 0.769 0.476
Se 0.334 0.230 0.094
Se 0.333 0.480 0.345
Se 0.664 0.353 0.730
Se 0.335 0.313 0.843
Na has 6 As/Se at 2.97–3.11 Å; Zn has 3 or 4 As/Se at 2.36–2.76 Å.
By those neighbours, the Na polyhedra share edges with one another and form sheets; the Zn polyhedra share corners and edges with one another and form sheets. All the bonds between cations and anions together form a three-dimensional network.
Volume 21.08 Å³/atom. Energy +4.7 meV/atom above DFT's lowest, where the learned potential had +8.0 above its own lowest of these.
On the final k-mesh, 6×6×1, the largest force is 0.039 eV/Å.
The gap is 0.94 eV, and direct.
The valence top lies at k = (0.000, 0.000, 0.000) in the calculated cell's axes, and is 66% As p, 16% Zn p and 14% Zn d, 2-fold degenerate or nearly so. Its inverse masses along x, y and z, as a mean over those bands, are 2.37, 2.18 and 0.02 per electron mass.
The conduction bottom lies at k = (0.000, 0.000, 0.000) in the calculated cell's axes, and is 52% Zn s, 26% Se s, 6% As s and 4% Na s. Its inverse masses along x, y and z are 6.94, 6.90 and 3.01 per electron mass.
The relaxation and the bands in r²SCAN+rVV10 took 9775 s on 60 CPU cores (Intel(R) Xeon(R) Processor), not counting earlier runs of it.
In our DFT code, on that code's own k-mesh, r²SCAN without rVV10 gives a gap of 0.98 eV and the hybrid with 14.1% exact exchange 1.72 eV. That share is 1/ε∞, with ε∞ = 7.09 from r²SCAN's linear response for S4, since this one's own ε∞ wasn't calculated. Adding the shift gives 1.68 eV.

F3-48, an ordering of polymorph F3, has 60 atoms in the cell that was calculated.
Relaxed:
P1; a 7.077, b 7.079, c 29.148, α 92.4, β 92.4, γ 120.0
Na 0.875 0.542 0.409
Na 0.454 0.123 0.156
Na 0.379 0.043 0.909
Na 0.294 0.965 0.661
Na 0.542 0.874 0.409
Na 0.123 0.452 0.156
Na 0.039 0.373 0.909
Na 0.961 0.296 0.661
Na 0.208 0.208 0.409
Na 0.787 0.785 0.157
Na 0.707 0.708 0.908
Na 0.630 0.629 0.661
Zn 0.086 0.085 0.998
Zn 0.147 0.146 0.232
Zn 0.093 0.744 0.070
Zn 0.175 0.841 0.311
Zn 0.908 0.909 0.506
Zn 0.979 0.993 0.757
Zn 0.936 0.604 0.586
Zn 0.999 0.680 0.821
Zn 0.726 0.406 0.005
Zn 0.813 0.479 0.231
Zn 0.745 0.092 0.070
Zn 0.842 0.174 0.311
Zn 0.575 0.242 0.506
Zn 0.660 0.313 0.757
Zn 0.602 0.938 0.587
Zn 0.691 0.024 0.815
Zn 0.406 0.726 0.005
Zn 0.480 0.813 0.231
Zn 0.438 0.437 0.063
Zn 0.508 0.508 0.312
Zn 0.242 0.575 0.506
Zn 0.339 0.673 0.751
Zn 0.269 0.271 0.586
Zn 0.346 0.332 0.823
As 0.145 0.811 0.226
As 0.938 0.939 0.592
As 0.018 0.020 0.845
As 0.812 0.144 0.226
As 0.765 0.433 0.092
As 0.652 0.986 0.723
As 0.604 0.273 0.592
As 0.688 0.352 0.844
As 0.478 0.477 0.226
As 0.434 0.765 0.093
As 0.399 0.399 0.972
As 0.271 0.606 0.592
Se 0.231 0.898 0.474
Se 0.098 0.097 0.088
Se 0.853 0.852 0.343
Se 0.984 0.651 0.727
Se 0.064 0.730 0.975
Se 0.897 0.231 0.474
Se 0.519 0.185 0.343
Se 0.729 0.062 0.975
Se 0.564 0.565 0.474
Se 0.186 0.519 0.343
Se 0.317 0.318 0.727
Se 0.351 0.685 0.840
Na has 6 As/Se at 2.97–3.12 Å; Zn has 3 or 4 As/Se at 2.36–2.77 Å.
By those neighbours, the Na polyhedra share edges with one another and form sheets; the Zn polyhedra share corners and edges with one another and form sheets. All the bonds between cations and anions together form a three-dimensional network.
Volume 21.01 Å³/atom. Energy +6.0 meV/atom above DFT's lowest, where the learned potential had +8.8 above its own lowest of these.
On the final k-mesh, 6×6×2, the largest force is 0.016 eV/Å.
The gap is 0.97 eV, and direct.
The valence top lies at k = (0.000, 0.000, 0.000) in the calculated cell's axes, and is 66% As p, 16% Zn p and 14% Zn d. Its inverse masses along x, y and z are 2.21, 1.90 and 0.00 per electron mass.
The conduction bottom lies at k = (0.000, 0.000, 0.000) in the calculated cell's axes, and is 61% Zn s, 17% Se s and 9% As s. Its inverse masses along x, y and z are 7.55, 7.51 and 1.45 per electron mass.
The relaxation and the bands in r²SCAN+rVV10 took 11537 s on 60 CPU cores (AMD EPYC), not counting earlier runs of it.
In our DFT code, on that code's own k-mesh, r²SCAN without rVV10 gives a gap of 1.00 eV and the hybrid with 14.1% exact exchange 1.77 eV. That share is 1/ε∞, with ε∞ = 7.09 from r²SCAN's linear response for S4, since this one's own ε∞ wasn't calculated. Adding the shift gives 1.73 eV.

F3-6, an ordered state, has 20 atoms in the cell that was calculated.
Its relaxation, from the learned potential's structure, with the volume in Å³/atom, the pressure in GPa, the largest force in eV/Å and the energy in meV/atom above the last step's:
21.359 -0.57 0.107 +0.64
20.934 +0.26 0.117 +0.58
21.099 +0.19 0.041 +0.06
21.180 +0.07 0.021 +0.04
21.169 -0.04 0.007 +0.02
21.098 +0.08 0.021 +0.02
21.120 +0.06 0.005 0.00
Relaxed:
Cm; a 7.085, b 4.091, c 29.246, α 90.0, β 94.6, γ 90.0
Na 2a 0.209 0.000 0.591
Na 2a 0.626 0.000 0.842
Na 2a 0.207 0.500 0.091
Na 2a 0.292 0.500 0.340
Zn 2a 0.514 0.500 0.012
Zn 2a 0.427 0.500 0.746
Zn 2a 0.325 0.000 0.940
Zn 2a 0.567 0.000 0.665
Zn 2a 0.351 0.500 0.517
Zn 2a 0.092 0.000 0.242
Zn 2a 0.991 0.500 0.436
Zn 2a 0.901 0.500 0.170
As 2a 0.520 0.000 0.522
As 2a 0.399 0.500 0.660
As 2a 0.852 0.500 0.024
As 2a 0.063 0.000 0.158
Se 2a 0.271 0.000 0.777
Se 2a 0.480 0.500 0.906
Se 2a 0.936 0.500 0.276
Se 2a 0.147 0.000 0.405
Na has 6 As/Se at 3.01–3.11 Å; Zn has 3 or 4 As/Se at 2.37–2.56 Å.
By those neighbours, the Na polyhedra share edges with one another and form sheets; the Zn polyhedra share corners with one another and form sheets. All the bonds between cations and anions together form a three-dimensional network.

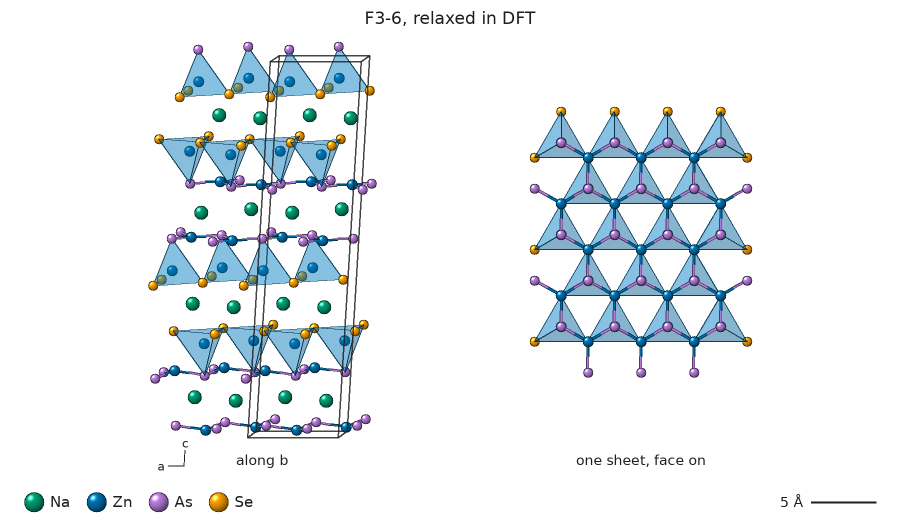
F3-6, relaxed in DFT, seen along b (left) and as one sheet, face on (right), with its conventional cell outlined. Polyhedra are drawn round Zn where four to nine neighbours enclose it, and the bonds of Na are left out.

Volume 21.12 Å³/atom. Energy +4.2 meV/atom above DFT's lowest, where the learned potential had +6.4 above its own lowest of these.
On the final k-mesh, 7×7×1, the largest force is 0.005 eV/Å.
The gap is 0.72 eV, and direct.
The valence top lies at Γ, and is 68% As p, 14% Zn p, 14% Zn d and 3% Se p, 2-fold degenerate or nearly so. Its inverse masses along x, y and z, as a mean over those bands, are 6.21, 6.20 and 0.00 per electron mass.
The conduction bottom lies at Γ, and is 42% Zn s, 30% Se s, 12% As s and 6% Na s. Its inverse masses along x, y and z are 7.56, 7.56 and 4.97 per electron mass.
The relaxation and the bands in r²SCAN+rVV10 took 2054 s on 60 CPU cores (Intel(R) Xeon(R) Processor).
In our DFT code, on that code's own k-mesh, r²SCAN without rVV10 gives a gap of 0.77 eV and the hybrid with 14.1% exact exchange 1.49 eV. That share is 1/ε∞, with ε∞ = 7.09 from r²SCAN's linear response for S4, since this one's own ε∞ wasn't calculated. Adding the shift gives 1.44 eV.
The bands nearest the valence top, in eV from it:
Γ: -0.62 -0.62 -0.48 -0.48 -0.15 -0.15 0.00 0.00 0.72 1.19 1.22 1.28 1.36 1.52 1.91 2.00
C: -2.72 -2.71 -2.46 -2.41 -2.08 -2.08 -1.80 -1.79 1.67 1.68 2.72 2.72 3.42 3.61 3.69 3.94
C_2: -2.72 -2.71 -2.46 -2.41 -2.08 -2.08 -1.80 -1.79 1.67 1.68 2.72 2.72 3.42 3.61 3.69 3.94
Y_2: -2.36 -2.08 -1.97 -1.97 -1.78 -1.70 -1.62 -1.49 1.20 1.37 1.80 2.02 2.08 2.25 2.35 2.43
M_2: -2.37 -2.08 -1.97 -1.96 -1.75 -1.73 -1.62 -1.50 1.20 1.39 1.82 1.94 2.11 2.27 2.28 2.33
D: -2.72 -2.71 -2.47 -2.41 -2.08 -2.08 -1.80 -1.79 1.67 1.68 2.72 2.72 3.42 3.60 3.69 3.90
D_2: -2.72 -2.71 -2.47 -2.41 -2.08 -2.08 -1.80 -1.79 1.67 1.68 2.72 2.72 3.42 3.60 3.69 3.90
A: -0.62 -0.62 -0.48 -0.48 -0.15 -0.15 0.00 0.00 0.87 0.98 1.25 1.28 1.39 1.53 1.93 2.00
L_2: -2.36 -2.08 -1.97 -1.97 -1.78 -1.70 -1.62 -1.49 1.20 1.37 1.80 2.02 2.08 2.25 2.35 2.43
V_2: -2.37 -2.08 -1.97 -1.96 -1.75 -1.73 -1.62 -1.49 1.20 1.39 1.82 1.94 2.11 2.27 2.28 2.33
0.5 of the way from Γ to C: -2.24 -2.08 -2.06 -1.74 -1.57 -1.52 -1.51 -1.26 2.40 2.68 2.69 3.17 3.26 3.34 3.40 3.66
0.5 of the way from C_2 to Y_2: -2.56 -2.53 -2.41 -2.33 -2.22 -1.95 -1.76 -1.70 1.52 1.89 2.47 2.57 3.03 3.03 3.40 3.44
0.5 of the way from Y_2 to Γ: -2.21 -1.69 -1.57 -1.48 -1.34 -1.25 -1.01 -0.87 2.00 2.21 2.27 2.46 2.58 2.68 2.94 3.01
0.5 of the way from Γ to M_2: -2.22 -1.71 -1.54 -1.48 -1.34 -1.26 -1.01 -0.87 1.99 2.24 2.25 2.46 2.58 2.67 2.98 3.00
0.5 of the way from M_2 to D: -2.57 -2.52 -2.39 -2.34 -2.23 -1.97 -1.73 -1.71 1.52 1.90 2.43 2.56 3.06 3.16 3.37 3.42
0.5 of the way from D_2 to A: -2.22 -2.06 -1.97 -1.82 -1.64 -1.51 -1.42 -1.27 2.40 2.67 2.72 3.09 3.30 3.33 3.43 3.70
0.5 of the way from A to Γ: -0.62 -0.62 -0.48 -0.48 -0.15 -0.15 0.00 0.00 0.78 1.09 1.24 1.28 1.38 1.52 1.92 2.00
0.5 of the way from L_2 to Γ: -2.21 -1.69 -1.57 -1.48 -1.34 -1.25 -1.01 -0.87 2.00 2.21 2.27 2.46 2.58 2.68 2.94 3.01
0.5 of the way from Γ to V_2: -2.22 -1.71 -1.54 -1.48 -1.34 -1.26 -1.01 -0.87 1.99 2.24 2.25 2.46 2.58 2.67 2.98 3.00
The density of states per eV and atom, smeared by 0.1 eV, against the energy in eV from the valence top. An orbital's share counts only what lies in the atoms' spheres. Energies with no states are left out. Columns: total, Zn s, Zn p, Zn d, As p, Se p.
-8.0: 1.32 0.01 0.00 1.19 0.05 0.00
-7.8: 3.18 0.01 0.00 2.95 0.04 0.02
-7.6: 5.88 0.02 0.01 5.45 0.04 0.06
-7.4: 5.57 0.02 0.01 5.23 0.04 0.02
-7.2: 2.86 0.01 0.00 2.71 0.01 0.01
-7.0: 0.87 0.01 0.00 0.81 0.00 0.00
-6.8: 0.21 0.00 0.00 0.19 0.00 0.00
-6.6: 0.01 0.00 0.00 0.01 0.00 0.00
-6.2: 0.01 0.00 0.00 0.00 0.00 0.00
-6.0: 0.13 0.03 0.00 0.01 0.02 0.02
-5.8: 0.25 0.05 0.01 0.02 0.03 0.04
-5.6: 0.45 0.10 0.01 0.03 0.04 0.07
-5.4: 0.54 0.11 0.01 0.04 0.04 0.09
-5.2: 0.56 0.11 0.01 0.05 0.06 0.07
-5.0: 0.57 0.11 0.02 0.05 0.08 0.06
-4.8: 0.38 0.06 0.01 0.03 0.04 0.05
-4.6: 0.30 0.05 0.01 0.03 0.04 0.04
-4.4: 0.14 0.02 0.01 0.01 0.02 0.02
-4.2: 0.25 0.02 0.02 0.02 0.04 0.04
-4.0: 0.18 0.01 0.01 0.01 0.03 0.03
-3.8: 0.27 0.02 0.02 0.02 0.03 0.06
-3.6: 0.49 0.02 0.04 0.03 0.06 0.10
-3.4: 0.50 0.02 0.04 0.02 0.06 0.12
-3.2: 0.65 0.02 0.05 0.03 0.07 0.17
-3.0: 0.70 0.02 0.05 0.03 0.09 0.17
-2.8: 0.59 0.01 0.05 0.03 0.07 0.17
-2.6: 0.51 0.01 0.04 0.03 0.07 0.14
-2.4: 0.63 0.01 0.05 0.03 0.09 0.18
-2.2: 0.56 0.01 0.04 0.03 0.12 0.11
-2.0: 0.75 0.01 0.06 0.04 0.17 0.17
-1.8: 0.77 0.02 0.05 0.05 0.19 0.15
-1.6: 0.76 0.01 0.05 0.04 0.21 0.14
-1.4: 0.34 0.01 0.03 0.02 0.11 0.05
-1.2: 0.28 0.01 0.02 0.02 0.09 0.04
-1.0: 0.18 0.00 0.02 0.01 0.07 0.02
-0.8: 0.06 0.00 0.01 0.01 0.03 0.00
-0.6: 0.06 0.00 0.01 0.01 0.03 0.00
-0.4: 0.08 0.00 0.01 0.01 0.04 0.00
-0.2: 0.03 0.00 0.00 0.00 0.01 0.00
0.0: 0.02 0.00 0.00 0.00 0.01 0.00
0.8: 0.01 0.00 0.00 0.00 0.00 0.00
1.2: 0.06 0.01 0.00 0.00 0.00 0.00
1.4: 0.13 0.02 0.01 0.00 0.00 0.00
1.6: 0.12 0.01 0.01 0.00 0.00 0.01
1.8: 0.27 0.03 0.03 0.01 0.00 0.02
2.0: 0.43 0.06 0.04 0.01 0.01 0.02
2.2: 0.34 0.07 0.02 0.01 0.01 0.02
2.4: 0.47 0.08 0.03 0.01 0.02 0.03
2.6: 0.41 0.07 0.03 0.01 0.02 0.02
2.8: 0.41 0.05 0.04 0.01 0.02 0.02
3.0: 0.52 0.09 0.04 0.01 0.04 0.03
3.2: 0.45 0.08 0.03 0.01 0.03 0.03
3.4: 0.50 0.07 0.04 0.02 0.04 0.03
3.6: 0.49 0.06 0.04 0.01 0.05 0.02
3.8: 0.50 0.06 0.04 0.01 0.05 0.02
4.0: 0.54 0.05 0.05 0.01 0.05 0.03
4.2: 0.41 0.03 0.04 0.01 0.02 0.02
4.4: 0.48 0.02 0.06 0.01 0.02 0.02
4.6: 0.35 0.01 0.04 0.01 0.02 0.01
4.8: 0.53 0.02 0.07 0.02 0.02 0.02
5.0: 0.48 0.01 0.07 0.02 0.02 0.01
5.2: 0.52 0.02 0.07 0.02 0.03 0.02
5.4: 0.53 0.02 0.06 0.02 0.03 0.03
5.6: 0.49 0.01 0.07 0.01 0.03 0.03
5.8: 0.69 0.02 0.09 0.02 0.04 0.03
6.0: 0.66 0.02 0.09 0.02 0.04 0.03
6.2: 0.54 0.01 0.07 0.02 0.03 0.04

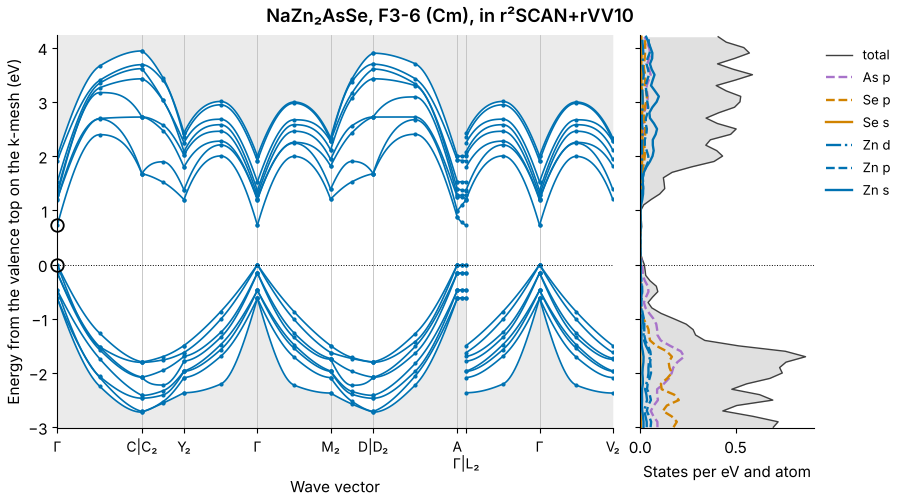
Bands and density of states of F3-6, in its cell of 20 atoms. The gap is 0.72 eV and direct. The valence top lies at Γ with most weight on As p, and the conduction bottom at Γ with most on Zn s. Dots are calculated levels and lines join them in order of energy; only 16 bands round the valence top were kept, and any others lie in the grey areas. Rings mark the band edges.

F3-9, an ordering of polymorph F3, has 60 atoms in the cell that was calculated.
Its relaxation, from the learned potential's structure, with the volume in Å³/atom, the pressure in GPa, the largest force in eV/Å and the energy in meV/atom above the last step's:
21.347 -0.74 0.112 +0.89
20.993 -0.11 0.123 +0.51
20.962 +0.26 0.102 +0.41
21.082 +0.11 0.035 +0.01
21.091 -0.04 0.014 0.00
Relaxed:
P1; a 7.083, b 7.085, c 29.110, α 90.0, β 90.0, γ 120.0
Na 0.332 0.002 0.593
Na 0.004 0.670 0.844
Na 0.997 0.666 0.091
Na 0.000 0.667 0.341
Na 0.999 0.335 0.593
Na 0.670 0.003 0.844
Na 0.668 0.997 0.091
Na 0.666 0.000 0.341
Na 0.666 0.669 0.593
Na 0.331 0.331 0.844
Na 0.331 0.329 0.091
Na 0.333 0.333 0.341
Zn 0.013 0.012 0.999
Zn 0.000 0.001 0.749
Zn 0.321 0.000 0.942
Zn 0.000 0.668 0.668
Zn 0.999 0.001 0.497
Zn 0.000 0.999 0.244
Zn 0.333 0.000 0.415
Zn 0.333 0.998 0.170
Zn 0.665 0.316 0.006
Zn 0.667 0.335 0.748
Zn 0.001 0.320 0.942
Zn 0.666 0.002 0.668
Zn 0.666 0.334 0.497
Zn 0.666 0.332 0.244
Zn 0.000 0.334 0.415
Zn 0.999 0.332 0.170
Zn 0.317 0.664 0.006
Zn 0.334 0.667 0.748
Zn 0.682 0.681 0.935
Zn 0.333 0.335 0.668
Zn 0.332 0.668 0.497
Zn 0.332 0.666 0.244
Zn 0.666 0.667 0.415
Zn 0.666 0.665 0.172
As 0.004 0.003 0.909
As 0.999 0.001 0.664
As 0.331 0.997 0.029
As 0.000 0.000 0.412
As 0.999 0.997 0.160
As 0.666 0.335 0.663
As 0.999 0.329 0.029
As 0.666 0.334 0.412
As 0.666 0.332 0.160
As 0.333 0.668 0.663
As 0.333 0.667 0.412
As 0.333 0.665 0.160
Se 0.335 0.001 0.781
Se 0.999 0.668 0.529
Se 0.333 0.999 0.278
Se 0.001 0.336 0.781
Se 0.666 0.001 0.529
Se 0.668 0.334 0.912
Se 0.000 0.333 0.278
Se 0.666 0.666 0.781
Se 0.333 0.334 0.529
Se 0.335 0.667 0.912
Se 0.666 0.666 0.278
Se 0.664 0.663 0.025
Na has 6 As/Se at 2.97–3.15 Å; Zn has 3 or 4 As/Se at 2.36–2.72 Å.
By those neighbours, the Na polyhedra share edges with one another and form sheets; the Zn polyhedra share corners and edges with one another and form sheets. All the bonds between cations and anions together form a three-dimensional network.

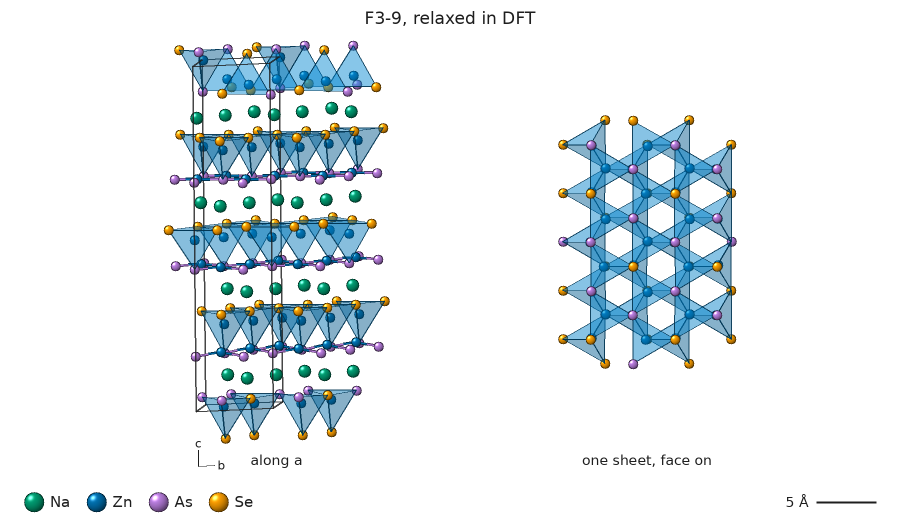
F3-9, relaxed in DFT, seen along a (left) and as one sheet, face on (right), with its conventional cell outlined. Polyhedra are drawn round Zn where four to nine neighbours enclose it, and the bonds of Na are left out.

Volume 21.09 Å³/atom. Energy +4.0 meV/atom above DFT's lowest, where the learned potential had +6.7 above its own lowest of these.
On the final k-mesh, 4×4×1, the largest force is 0.018 eV/Å.
The gap is 0.90 eV, and direct.
The valence top lies at k = (0.000, 0.000, 0.000) in the calculated cell's axes, and is 66% As p, 16% Zn p and 14% Zn d. Its inverse masses along x, y and z are 2.30, 1.85 and 0.00 per electron mass.
The conduction bottom lies at k = (0.000, 0.000, 0.000) in the calculated cell's axes, and is 46% Zn s, 30% Se s, 7% As s, 6% Na s and 3% Zn p. Its inverse masses along x, y and z are 6.84, 6.82 and 3.84 per electron mass.
The relaxation and the bands in r²SCAN+rVV10 took 112.93 CPU core-hours.
In our DFT code, on that code's own k-mesh, r²SCAN without rVV10 gives a gap of 0.94 eV and the hybrid with 14.1% exact exchange 1.67 eV. That share is 1/ε∞, with ε∞ = 7.09 from r²SCAN's linear response for S4, since this one's own ε∞ wasn't calculated. Adding the shift gives 1.63 eV.
The density of states per eV and atom, smeared by 0.1 eV, against the energy in eV from the valence top. An orbital's share counts only what lies in the atoms' spheres. Energies with no states are left out. Columns: total, Zn s, Zn p, Zn d, As p, Se p.
-8.0: 0.01 0.00 0.00 0.01 0.00 0.00
-7.8: 0.77 0.01 0.00 0.69 0.02 0.01
-7.6: 4.09 0.02 0.00 3.73 0.07 0.03
-7.4: 6.29 0.02 0.01 5.87 0.07 0.04
-7.2: 5.22 0.01 0.00 4.92 0.02 0.03
-7.0: 2.93 0.01 0.00 2.75 0.01 0.01
-6.8: 0.62 0.00 0.00 0.57 0.00 0.00
-6.6: 0.06 0.00 0.00 0.06 0.00 0.00
-6.0: 0.02 0.00 0.00 0.00 0.00 0.00
-5.8: 0.14 0.03 0.00 0.01 0.01 0.02
-5.6: 0.22 0.04 0.01 0.01 0.02 0.04
-5.4: 0.53 0.10 0.01 0.04 0.04 0.09
-5.2: 0.60 0.12 0.01 0.05 0.06 0.09
-5.0: 0.58 0.11 0.01 0.05 0.06 0.08
-4.8: 0.52 0.09 0.01 0.05 0.07 0.06
-4.6: 0.38 0.06 0.01 0.04 0.05 0.05
-4.4: 0.24 0.04 0.01 0.02 0.03 0.03
-4.2: 0.13 0.02 0.01 0.01 0.01 0.02
-4.0: 0.20 0.02 0.01 0.01 0.02 0.04
-3.8: 0.29 0.02 0.02 0.02 0.04 0.05
-3.6: 0.35 0.02 0.03 0.02 0.05 0.06
-3.4: 0.41 0.01 0.03 0.02 0.05 0.09
-3.2: 0.58 0.02 0.04 0.03 0.07 0.14
-3.0: 0.64 0.02 0.05 0.03 0.07 0.17
-2.8: 0.65 0.02 0.05 0.03 0.08 0.18
-2.6: 0.59 0.01 0.05 0.03 0.08 0.16
-2.4: 0.47 0.01 0.04 0.02 0.06 0.13
-2.2: 0.43 0.01 0.03 0.02 0.05 0.13
-2.0: 0.64 0.01 0.05 0.04 0.13 0.14
-1.8: 0.87 0.02 0.07 0.05 0.23 0.14
-1.6: 0.81 0.02 0.06 0.05 0.22 0.14
-1.4: 0.61 0.01 0.04 0.03 0.16 0.12
-1.2: 0.38 0.01 0.03 0.02 0.11 0.07
-1.0: 0.18 0.00 0.02 0.01 0.07 0.02
-0.8: 0.25 0.00 0.02 0.02 0.10 0.03
-0.6: 0.16 0.00 0.02 0.01 0.06 0.01
-0.4: 0.09 0.00 0.01 0.01 0.04 0.01
-0.2: 0.04 0.00 0.00 0.00 0.02 0.00
0.0: 0.02 0.00 0.00 0.00 0.01 0.00
0.8: 0.01 0.00 0.00 0.00 0.00 0.00
1.0: 0.01 0.00 0.00 0.00 0.00 0.00
1.2: 0.01 0.00 0.00 0.00 0.00 0.00
1.4: 0.02 0.00 0.00 0.00 0.00 0.00
1.6: 0.03 0.01 0.00 0.00 0.00 0.00
1.8: 0.13 0.02 0.01 0.00 0.00 0.01
2.0: 0.28 0.04 0.03 0.01 0.00 0.01
2.2: 0.36 0.05 0.03 0.01 0.01 0.02
2.4: 0.44 0.07 0.04 0.01 0.01 0.02
2.6: 0.50 0.08 0.04 0.01 0.02 0.03
2.8: 0.52 0.08 0.04 0.01 0.02 0.03
3.0: 0.50 0.08 0.03 0.01 0.03 0.02
3.2: 0.57 0.10 0.04 0.01 0.04 0.03
3.4: 0.52 0.08 0.04 0.01 0.03 0.03
3.6: 0.45 0.06 0.03 0.01 0.03 0.04
3.8: 0.37 0.04 0.03 0.01 0.03 0.03
4.0: 0.38 0.04 0.03 0.01 0.03 0.02
4.2: 0.46 0.04 0.05 0.01 0.03 0.02
4.4: 0.49 0.05 0.05 0.01 0.04 0.03
4.6: 0.45 0.02 0.06 0.01 0.02 0.02
4.8: 0.47 0.02 0.06 0.01 0.02 0.02
5.0: 0.46 0.02 0.06 0.01 0.03 0.02
5.2: 0.65 0.03 0.09 0.02 0.04 0.03
5.4: 0.53 0.02 0.07 0.02 0.03 0.02
5.6: 0.50 0.01 0.08 0.01 0.02 0.02
5.8: 0.55 0.02 0.07 0.02 0.03 0.03

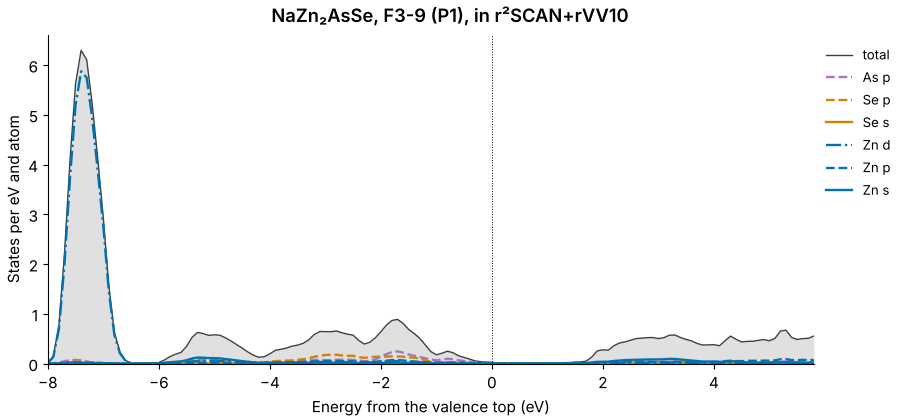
Density of states of F3-9, smeared by 0.1 eV. The gap on the k-mesh is 0.90 eV. The valence top has most weight on As p, and the conduction bottom on Zn s. No bands along a path were calculated for this cell of 60 atoms.

S19, an ordering of polymorph F1, has 15 atoms in the cell that was calculated.
Its relaxation, from the learned potential's structure, with the volume in Å³/atom, the pressure in GPa, the largest force in eV/Å and the energy in meV/atom above the last step's:
21.155 -0.44 0.126 +1.21
20.734 +0.41 0.122 +1.24
20.941 +0.17 0.012 0.00
20.982 +0.02 0.003 0.00
Relaxed:
Cm; a 16.039, b 4.147, c 10.054, α 90.0, β 109.7, γ 90.0
Na 2a 0.888 0.000 0.776
Na 2a 0.557 0.000 0.112
Na 2a 0.723 0.500 0.439
Zn 2a 0.613 0.500 0.877
Zn 2a 0.833 0.500 0.011
Zn 2a 0.799 0.000 0.206
Zn 2a 0.982 0.000 0.348
Zn 2a 0.941 0.500 0.555
Zn 2a 0.644 0.000 0.680
As 2a 0.914 0.000 0.086
As 2a 0.865 0.000 0.464
As 2a 0.534 0.000 0.802
Se 2a 0.743 0.500 0.751
Se 2a 0.701 0.500 0.131
Se 2a 0.583 0.000 0.419
Na has 6 As/Se at 2.97–3.07 Å; Zn has 3 or 4 As/Se at 2.42–2.77 Å.
By those neighbours, the Na polyhedra share edges with one another and form sheets; the Zn polyhedra share corners and edges with one another and form sheets. All the bonds between cations and anions together form a three-dimensional network.

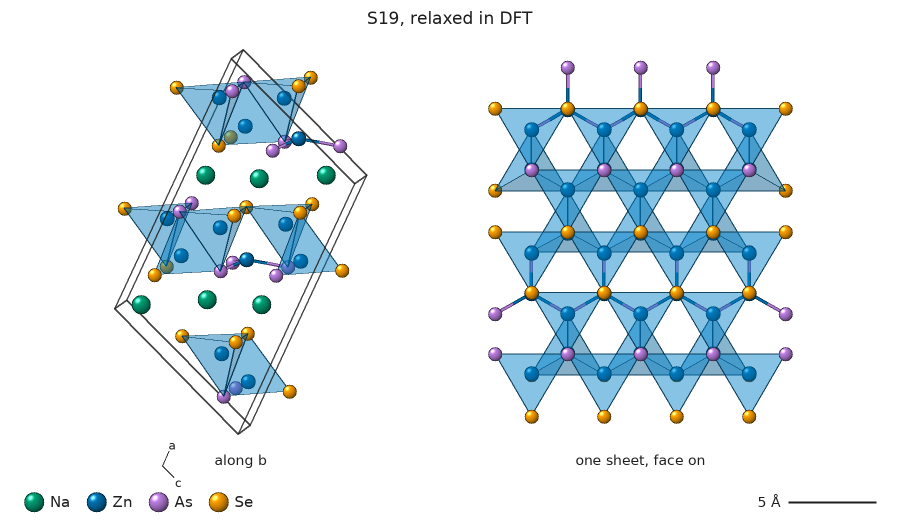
S19, relaxed in DFT, seen along b (left) and as one sheet, face on (right), with its conventional cell outlined. Polyhedra are drawn round Zn where four to nine neighbours enclose it, and the bonds of Na are left out.

Volume 20.98 Å³/atom. Energy +3.9 meV/atom above DFT's lowest, where the learned potential had +1.6 above its own lowest of these.
On the final k-mesh, 6×3×3, the largest force is 0.039 eV/Å.
The gap is 1.33 eV, and direct.
The valence top lies at Γ, and is 48% As p, 28% Se p, 13% Zn d, 8% Zn p and 3% Zn s. Its inverse masses along x, y and z are 2.05, 1.09 and 2.06 per electron mass.
The conduction bottom lies at Γ, and is 56% Zn s, 20% Se s, 9% As s and 3% Na s. Its inverse masses along x, y and z are 3.52, 7.37 and 6.35 per electron mass.
The relaxation and the bands in r²SCAN+rVV10 took 7.54 CPU core-hours.
In our DFT code, on that code's own k-mesh, r²SCAN without rVV10 gives a gap of 1.37 eV and the hybrid with 13.6% exact exchange 2.10 eV. That share is 1/ε∞, with ε∞ = 7.38 from r²SCAN's linear response for a separately relaxed structure of the compound. Adding the shift gives 2.06 eV.
The r²SCAN and hybrid runs together took 0.49 CPU core-hours.
The bands nearest the valence top, in eV from it:
Γ: -0.49 -0.48 -0.01 0.00 1.33 1.59 2.23 2.33
C: -1.54 -1.38 -1.10 -0.78 2.30 2.42 2.70 2.92
C_2: -1.54 -1.38 -1.10 -0.78 2.30 2.42 2.70 2.92
Y_2: -0.86 -0.86 -0.52 -0.26 2.01 2.61 2.75 3.11
M_2: -0.80 -0.43 -0.13 -0.10 1.62 2.24 2.40 2.52
D: -1.64 -1.48 -1.26 -0.85 2.63 2.79 2.94 3.02
D_2: -1.64 -1.48 -1.26 -0.85 2.63 2.79 2.94 3.02
A: -0.81 -0.63 -0.54 -0.12 2.18 2.44 2.54 2.71
L_2: -1.84 -1.47 -1.10 -0.79 2.19 2.87 3.02 3.20
V_2: -1.75 -1.40 -1.16 -0.80 2.35 2.66 2.75 3.22
0.25 of the way from Γ to C: -1.07 -0.89 -0.50 -0.19 2.11 2.41 2.69 2.87
0.5 of the way from Γ to C: -1.28 -1.17 -0.80 -0.56 2.82 3.11 3.23 3.56
0.75 of the way from Γ to C: -1.55 -1.38 -1.26 -0.75 2.60 2.86 3.29 3.43
0.25 of the way from C_2 to Y_2: -1.40 -1.26 -0.93 -0.67 2.29 2.44 2.62 2.92
0.5 of the way from C_2 to Y_2: -1.40 -1.07 -0.98 -0.58 2.68 2.81 3.15 3.35
0.75 of the way from C_2 to Y_2: -1.20 -0.94 -0.75 -0.57 2.75 2.94 3.10 3.61
0.25 of the way from Y_2 to Γ: -0.89 -0.72 -0.52 -0.21 2.03 2.36 2.77 2.96
0.5 of the way from Y_2 to Γ: -0.96 -0.52 -0.45 -0.12 1.90 2.11 2.42 2.61
0.75 of the way from Y_2 to Γ: -0.63 -0.50 -0.17 -0.04 1.51 1.83 2.23 2.42
0.25 of the way from Γ to M_2: -0.73 -0.48 -0.03 -0.01 1.41 1.76 2.29 2.46
0.5 of the way from Γ to M_2: -0.84 -0.46 -0.07 -0.05 1.51 2.10 2.33 2.56
0.75 of the way from Γ to M_2: -0.83 -0.44 -0.11 -0.08 1.59 2.23 2.38 2.53
0.25 of the way from M_2 to D: -1.02 -0.82 -0.82 -0.26 2.33 2.91 3.11 3.37
0.5 of the way from M_2 to D: -1.57 -1.37 -0.94 -0.71 3.23 3.43 3.54 3.93
0.75 of the way from M_2 to D: -1.67 -1.54 -1.31 -0.96 3.02 3.19 3.22 3.59
0.25 of the way from D_2 to A: -1.36 -1.30 -0.93 -0.67 2.32 2.58 2.88 3.03
0.5 of the way from D_2 to A: -1.16 -0.99 -0.74 -0.53 2.60 2.74 3.05 3.19
0.75 of the way from D_2 to A: -0.97 -0.75 -0.65 -0.46 2.67 2.83 2.88 3.05
0.25 of the way from A to Γ: -0.84 -0.57 -0.54 -0.10 2.16 2.27 2.40 2.64
0.5 of the way from A to Γ: -0.70 -0.53 -0.46 -0.06 1.84 2.12 2.25 2.42
0.75 of the way from A to Γ: -0.51 -0.50 -0.18 -0.03 1.49 1.77 2.21 2.37
0.25 of the way from L_2 to Γ: -1.53 -1.37 -1.11 -0.74 2.58 2.93 3.17 3.36
0.5 of the way from L_2 to Γ: -1.32 -1.09 -0.79 -0.56 2.83 3.04 3.30 3.48
0.75 of the way from L_2 to Γ: -1.04 -0.87 -0.54 -0.17 2.10 2.40 2.66 2.88
0.25 of the way from Γ to V_2: -1.03 -0.87 -0.51 -0.17 2.06 2.36 2.67 2.84
0.5 of the way from Γ to V_2: -1.30 -1.21 -0.71 -0.54 2.85 3.01 3.24 3.38
0.75 of the way from Γ to V_2: -1.57 -1.35 -1.11 -0.73 2.62 2.89 3.14 3.29
The density of states per eV and atom, smeared by 0.1 eV, against the energy in eV from the valence top. An orbital's share counts only what lies in the atoms' spheres. Energies with no states are left out. Columns: total, Zn s, Zn p, Zn d, As p, Se p.
-7.6: 0.10 0.00 0.00 0.09 0.00 0.00
-7.4: 2.36 0.02 0.00 2.12 0.03 0.04
-7.2: 6.04 0.03 0.01 5.54 0.07 0.06
-7.0: 6.35 0.02 0.01 5.98 0.05 0.03
-6.8: 4.07 0.01 0.01 3.86 0.01 0.01
-6.6: 1.03 0.01 0.00 0.95 0.00 0.00
-6.4: 0.05 0.00 0.00 0.04 0.00 0.00
-5.6: 0.07 0.01 0.00 0.00 0.01 0.01
-5.4: 0.24 0.05 0.01 0.02 0.02 0.04
-5.2: 0.45 0.09 0.01 0.04 0.04 0.08
-5.0: 0.53 0.10 0.01 0.06 0.04 0.08
-4.8: 0.64 0.11 0.01 0.07 0.06 0.10
-4.6: 0.59 0.10 0.01 0.06 0.06 0.09
-4.4: 0.47 0.07 0.01 0.05 0.04 0.07
-4.2: 0.35 0.05 0.02 0.03 0.04 0.05
-4.0: 0.19 0.03 0.01 0.02 0.02 0.03
-3.8: 0.14 0.01 0.01 0.01 0.01 0.03
-3.6: 0.25 0.01 0.02 0.01 0.02 0.06
-3.4: 0.36 0.01 0.03 0.02 0.03 0.09
-3.2: 0.42 0.02 0.03 0.02 0.04 0.10
-3.0: 0.51 0.01 0.04 0.03 0.05 0.13
-2.8: 0.59 0.02 0.05 0.03 0.07 0.15
-2.6: 0.61 0.02 0.05 0.03 0.07 0.16
-2.4: 0.50 0.01 0.04 0.03 0.07 0.13
-2.2: 0.46 0.01 0.04 0.02 0.06 0.13
-2.0: 0.47 0.01 0.04 0.02 0.09 0.10
-1.8: 0.53 0.01 0.04 0.03 0.11 0.11
-1.6: 0.67 0.02 0.05 0.04 0.17 0.11
-1.4: 0.65 0.02 0.04 0.04 0.18 0.11
-1.2: 0.55 0.01 0.04 0.04 0.16 0.09
-1.0: 0.51 0.01 0.04 0.03 0.17 0.07
-0.8: 0.46 0.01 0.03 0.03 0.16 0.05
-0.6: 0.37 0.00 0.03 0.03 0.13 0.05
-0.4: 0.22 0.00 0.02 0.02 0.08 0.03
-0.2: 0.11 0.00 0.01 0.01 0.05 0.01
0.0: 0.07 0.00 0.01 0.01 0.03 0.01
1.4: 0.01 0.01 0.00 0.00 0.00 0.00
1.6: 0.03 0.01 0.00 0.00 0.00 0.00
2.0: 0.05 0.01 0.00 0.00 0.00 0.00
2.2: 0.18 0.04 0.01 0.00 0.00 0.01
2.4: 0.26 0.05 0.02 0.01 0.01 0.01
2.6: 0.39 0.08 0.03 0.01 0.01 0.02
2.8: 0.52 0.09 0.04 0.01 0.02 0.02
3.0: 0.45 0.08 0.03 0.01 0.02 0.03
3.2: 0.63 0.11 0.04 0.01 0.03 0.04
3.4: 0.56 0.09 0.04 0.01 0.03 0.03
3.6: 0.49 0.07 0.03 0.01 0.03 0.03
3.8: 0.41 0.06 0.03 0.01 0.03 0.02
4.0: 0.44 0.05 0.03 0.01 0.03 0.03
4.2: 0.60 0.06 0.05 0.02 0.04 0.04
4.4: 0.47 0.04 0.04 0.01 0.04 0.03
4.6: 0.48 0.04 0.05 0.01 0.03 0.03
4.8: 0.47 0.03 0.05 0.01 0.04 0.03
5.0: 0.51 0.02 0.06 0.01 0.03 0.02
5.2: 0.55 0.02 0.08 0.02 0.03 0.02
5.4: 0.55 0.02 0.08 0.02 0.03 0.02
5.6: 0.57 0.01 0.09 0.02 0.03 0.02
5.8: 0.54 0.01 0.09 0.02 0.03 0.03
6.0: 0.63 0.02 0.10 0.02 0.03 0.03

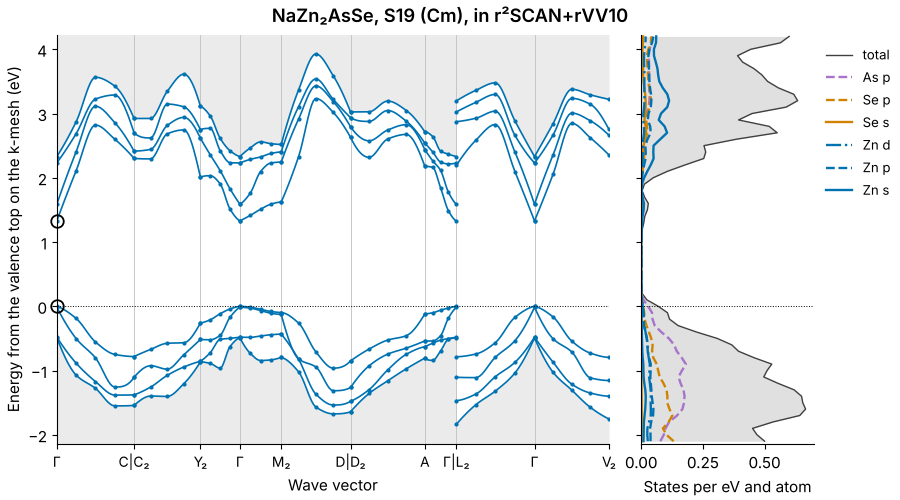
Bands and density of states of S19, in its cell of 15 atoms. The gap is 1.33 eV and direct. The valence top lies at Γ with most weight on As p, and the conduction bottom at Γ with most on Zn s. Dots are calculated levels and lines join them in order of energy; only 8 bands round the valence top were kept, and any others lie in the grey areas. Rings mark the band edges.

S2, one ordering of polymorph F1, has 5 atoms in the cell that was calculated.
Its relaxation, from the learned potential's structure, with the volume in Å³/atom, the pressure in GPa, the largest force in eV/Å and the energy in meV/atom above the last step's:
21.295 -0.49 0.101 +0.58
20.871 +0.33 0.113 +0.57
21.066 +0.14 0.017 0.00
Relaxed:
P3m1; a 4.101, b 4.101, c 7.231, α 90.0, β 90.0, γ 120.0
Na 1a 0.000 0.000 0.011
Zn 1b 0.333 0.667 0.329
Zn 1c 0.667 0.333 0.620
As 1c 0.667 0.333 0.281
Se 1b 0.333 0.667 0.755
Na has 6 As/Se at 3.01–3.07 Å; Zn has 3 or 4 As/Se at 2.39–2.56 Å.
By those neighbours, the Na polyhedra share edges with one another and form sheets; the Zn polyhedra share corners with one another and form sheets. All the bonds between cations and anions together form a three-dimensional network.

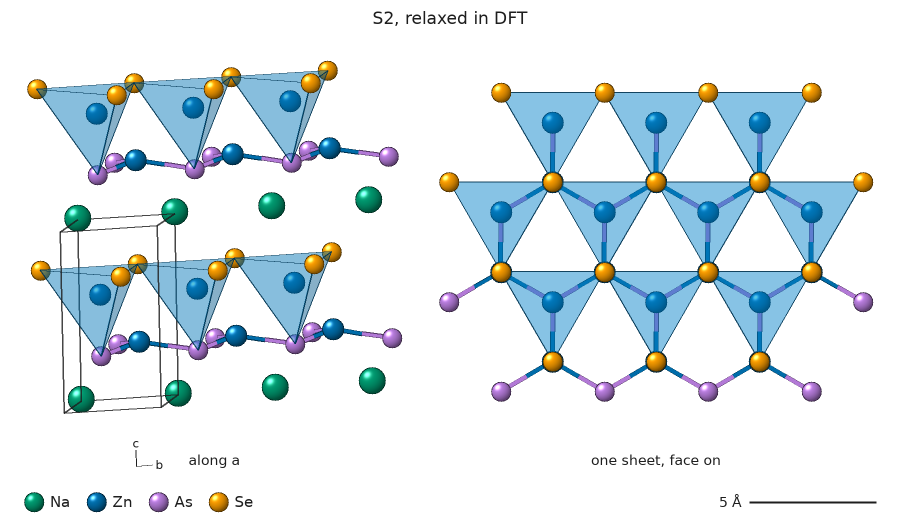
S2, relaxed in DFT, seen along a (left) and as one sheet, face on (right), with its conventional cell outlined. Polyhedra are drawn round Zn where four to nine neighbours enclose it, and the bonds of Na are left out.

Volume 21.07 Å³/atom. Energy +0.7 meV/atom above DFT's lowest, where the learned potential had +0.1 above its own lowest of these.
On the final k-mesh, 7×7×3, the largest force is 0.033 eV/Å.
The gap is 0.84 eV, and direct.
The valence top lies at Γ, and is 66% As p, 14% Zn p, 14% Zn d and 5% Se p, 2-fold degenerate or nearly so. Its inverse masses along x, y and z, as a mean over those bands, are 6.76, 6.76 and 0.22 per electron mass.
The conduction bottom lies at Γ, and is 52% Zn s, 31% Se s, 5% Na s, 3% Zn p and 3% As p. Its inverse masses along x, y and z are 6.34, 6.34 and 4.19 per electron mass.
The relaxation and the bands in r²SCAN+rVV10 took 0.8 CPU core-hours.
In our DFT code, on that code's own k-mesh, r²SCAN without rVV10 gives a gap of 0.89 eV and the hybrid with 13.6% exact exchange 1.60 eV. That share is 1/ε∞, with ε∞ = 7.38 from r²SCAN's linear response for a separately relaxed structure of the compound. Adding the shift gives 1.55 eV.
The r²SCAN and hybrid runs together took 0.06 CPU core-hours.
The bands nearest the valence top, in eV from it:
Γ: -1.70 -0.92 0.00 0.00 0.84 1.66 4.92 5.12
M: -3.40 -2.85 -1.87 -1.44 1.95 2.93 3.29 5.65
K: -4.46 -2.94 -2.90 -2.09 3.31 4.05 4.38 6.05
A: -1.66 -1.66 -0.07 -0.07 1.43 2.15 5.19 5.19
L: -2.77 -2.64 -1.60 -1.57 2.01 2.48 2.56 3.65
H: -4.28 -3.24 -2.21 -1.50 2.40 3.08 4.50 5.82
0.25 of the way from Γ to M: -1.90 -1.32 -0.92 -0.28 1.64 2.69 4.64 5.03
0.5 of the way from Γ to M: -2.95 -2.32 -1.10 -0.83 2.30 3.02 4.05 5.36
0.75 of the way from Γ to M: -3.67 -2.70 -1.53 -1.28 2.08 2.95 3.54 5.56
0.25 of the way from M to K: -3.36 -3.09 -1.88 -1.72 2.36 3.25 3.37 5.22
0.5 of the way from M to K: -3.68 -3.20 -2.28 -1.92 3.26 3.36 4.19 4.61
0.75 of the way from M to K: -4.21 -3.04 -2.74 -2.01 3.35 4.11 4.14 5.39
0.25 of the way from K to Γ: -3.81 -3.33 -2.46 -1.70 3.62 3.89 4.16 5.19
0.5 of the way from K to Γ: -3.34 -2.70 -1.47 -1.16 3.01 3.91 4.21 4.79
0.75 of the way from K to Γ: -2.02 -1.53 -0.94 -0.42 1.84 2.94 4.50 5.02
0.25 of the way from Γ to A: -1.70 -1.19 -0.01 -0.01 1.00 1.75 4.84 5.12
0.5 of the way from Γ to A: -1.68 -1.68 -0.03 -0.03 1.22 1.97 4.78 5.13
0.75 of the way from Γ to A: -1.67 -1.67 -0.06 -0.06 1.37 2.12 4.99 5.16
0.25 of the way from A to L: -2.15 -1.85 -1.22 -0.37 2.22 3.09 4.33 4.91
0.5 of the way from A to L: -2.65 -2.26 -1.91 -0.94 2.54 3.06 3.83 4.67
0.75 of the way from A to L: -2.79 -2.63 -1.69 -1.40 2.12 2.56 3.14 3.93
0.25 of the way from L to H: -3.04 -2.61 -1.84 -1.58 2.18 2.60 2.92 3.86
0.5 of the way from L to H: -3.57 -2.71 -2.23 -1.53 2.33 2.88 3.82 4.61
0.75 of the way from L to H: -4.07 -3.08 -2.25 -1.50 2.39 3.04 4.52 5.38
0.25 of the way from H to A: -3.70 -2.74 -2.42 -1.55 2.49 3.23 4.62 5.23
0.5 of the way from H to A: -2.83 -2.57 -1.85 -1.56 2.92 3.71 4.33 4.49
0.75 of the way from H to A: -2.18 -1.94 -1.41 -0.51 2.42 3.35 4.19 4.70
0.25 of the way from L to M: -2.78 -2.78 -1.61 -1.55 1.96 2.35 2.93 3.83
0.5 of the way from L to M: -3.06 -2.81 -1.69 -1.50 1.98 2.35 3.34 4.35
0.75 of the way from L to M: -3.30 -2.84 -1.81 -1.46 1.97 2.64 3.43 5.12
0.25 of the way from H to K: -4.31 -3.19 -2.32 -1.59 2.59 3.26 4.21 5.83
0.5 of the way from H to K: -4.38 -3.09 -2.56 -1.81 3.10 3.71 3.75 5.92
0.75 of the way from H to K: -4.44 -2.99 -2.80 -2.01 3.43 3.72 4.18 6.13
The density of states per eV and atom, smeared by 0.1 eV, against the energy in eV from the valence top. An orbital's share counts only what lies in the atoms' spheres. Energies with no states are left out. Columns: total, Zn s, Zn p, Zn d, As p, Se p.
-7.8: 0.12 0.00 0.00 0.11 0.00 0.00
-7.6: 3.22 0.02 0.00 2.91 0.05 0.04
-7.4: 7.25 0.03 0.01 6.72 0.09 0.04
-7.2: 6.00 0.01 0.01 5.69 0.04 0.01
-7.0: 2.61 0.01 0.00 2.46 0.01 0.01
-6.8: 0.72 0.01 0.00 0.64 0.00 0.00
-6.6: 0.06 0.00 0.00 0.05 0.00 0.00
-5.8: 0.06 0.01 0.00 0.00 0.00 0.01
-5.6: 0.38 0.07 0.01 0.03 0.03 0.07
-5.4: 0.29 0.06 0.01 0.02 0.02 0.06
-5.2: 0.76 0.15 0.01 0.07 0.07 0.12
-5.0: 0.51 0.10 0.01 0.05 0.07 0.06
-4.8: 0.51 0.09 0.01 0.04 0.06 0.07
-4.6: 0.60 0.10 0.02 0.05 0.08 0.07
-4.4: 0.15 0.03 0.00 0.01 0.02 0.01
-4.2: 0.26 0.02 0.02 0.01 0.03 0.05
-4.0: 0.21 0.02 0.02 0.01 0.02 0.04
-3.8: 0.16 0.01 0.01 0.01 0.01 0.04
-3.6: 0.38 0.02 0.03 0.02 0.04 0.09
-3.4: 0.31 0.01 0.03 0.01 0.03 0.08
-3.2: 0.59 0.02 0.05 0.03 0.06 0.16
-3.0: 0.81 0.03 0.06 0.04 0.12 0.18
-2.8: 0.88 0.03 0.07 0.05 0.10 0.23
-2.6: 0.30 0.01 0.02 0.01 0.03 0.10
-2.4: 0.48 0.01 0.04 0.02 0.03 0.17
-2.2: 0.33 0.01 0.03 0.02 0.08 0.06
-2.0: 0.75 0.01 0.06 0.05 0.18 0.14
-1.8: 0.45 0.01 0.03 0.03 0.10 0.10
-1.6: 1.06 0.03 0.06 0.06 0.28 0.19
-1.4: 0.68 0.02 0.05 0.04 0.20 0.10
-1.2: 0.42 0.01 0.04 0.03 0.14 0.05
-1.0: 0.33 0.00 0.03 0.02 0.12 0.05
-0.8: 0.05 0.00 0.00 0.00 0.02 0.01
-0.6: 0.03 0.00 0.00 0.00 0.01 0.00
-0.4: 0.19 0.00 0.02 0.02 0.09 0.01
-0.2: 0.05 0.00 0.01 0.00 0.02 0.00
0.0: 0.06 0.00 0.01 0.01 0.03 0.00
0.8: 0.01 0.00 0.00 0.00 0.00 0.00
1.2: 0.01 0.00 0.00 0.00 0.00 0.00
1.4: 0.02 0.01 0.00 0.00 0.00 0.00
1.6: 0.02 0.01 0.00 0.00 0.00 0.00
1.8: 0.13 0.03 0.01 0.00 0.00 0.01
2.0: 0.17 0.03 0.01 0.00 0.00 0.01
2.2: 0.36 0.08 0.02 0.01 0.01 0.02
2.4: 0.49 0.08 0.04 0.01 0.01 0.02
2.6: 0.28 0.04 0.03 0.01 0.01 0.01
2.8: 0.52 0.09 0.04 0.01 0.02 0.03
3.0: 0.68 0.13 0.04 0.01 0.03 0.05
3.2: 0.52 0.10 0.03 0.01 0.03 0.04
3.4: 0.48 0.05 0.04 0.01 0.03 0.03
3.6: 0.53 0.05 0.05 0.01 0.04 0.03
3.8: 0.44 0.04 0.04 0.01 0.04 0.02
4.0: 0.69 0.07 0.06 0.02 0.06 0.04
4.2: 0.53 0.05 0.05 0.01 0.03 0.04
4.4: 0.34 0.02 0.04 0.01 0.02 0.02
4.6: 0.52 0.02 0.07 0.02 0.03 0.02
4.8: 0.49 0.01 0.07 0.01 0.02 0.02
5.0: 0.36 0.01 0.06 0.01 0.01 0.01
5.2: 0.45 0.01 0.07 0.01 0.02 0.01
5.4: 0.48 0.01 0.07 0.01 0.02 0.03
5.6: 0.75 0.03 0.11 0.02 0.04 0.04
5.8: 0.46 0.02 0.07 0.01 0.03 0.02
6.0: 0.51 0.02 0.07 0.02 0.04 0.02

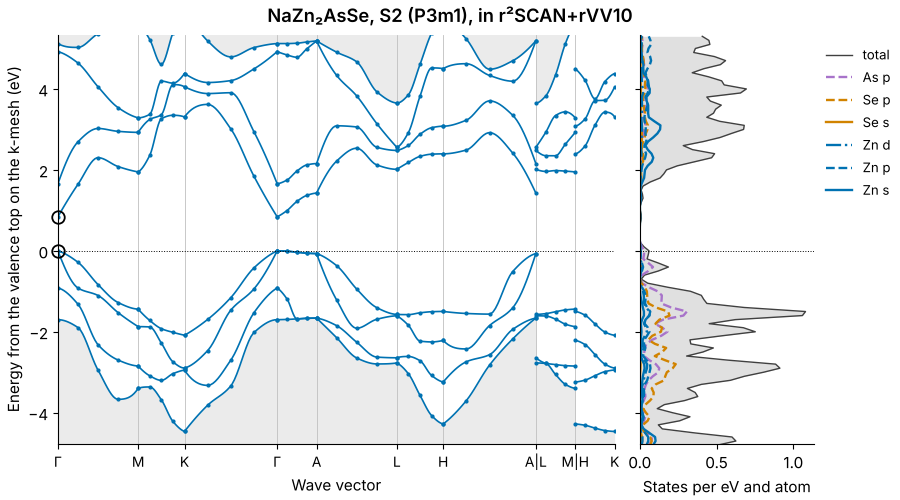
Bands and density of states of S2, in its cell of 5 atoms. The gap is 0.84 eV and direct. The valence top lies at Γ with most weight on As p, and the conduction bottom at Γ with most on Zn s. Dots are calculated levels and lines join them in order of energy; only 8 bands round the valence top were kept, and any others lie in the grey areas. Rings mark the band edges.

S233, an ordered state, has 10 atoms in the cell that was calculated.
Relaxed:
P63mc; a 4.091, b 4.091, c 14.615, α 90.0, β 90.0, γ 120.0
Na 2b 0.667 0.333 0.309
Zn 2a 0.000 0.000 0.498
Zn 2b 0.667 0.333 0.661
As 2a 0.000 0.000 0.666
Se 2b 0.667 0.333 0.932
Na has 6 As/Se at 2.97–3.15 Å; Zn has 3 or 4 As/Se at 2.36–2.55 Å.
By those neighbours, the Na polyhedra share edges with one another and form sheets; the Zn polyhedra share corners with one another and form sheets. All the bonds between cations and anions together form a three-dimensional network.
Volume 21.18 Å³/atom. Energy +4.8 meV/atom above DFT's lowest, where the learned potential had +9.1 above its own lowest of these.
On the final k-mesh, 7×7×2, the largest force is 0.013 eV/Å.
The gap is 1.01 eV, and direct.
The valence top lies at Γ, and is 65% As p, 16% Zn p, 14% Zn d and 3% Se p, 2-fold degenerate or nearly so. Its inverse masses along x, y and z, as a mean over those bands, are 4.26, 4.26 and 0.16 per electron mass.
The conduction bottom lies at Γ, and is 41% Zn s, 31% Se s, 12% As s and 7% Na s. Its inverse masses along x, y and z are 7.74, 7.74 and 5.44 per electron mass.
The relaxation and the bands in r²SCAN+rVV10 took 4.24 CPU core-hours.
In our DFT code, on that code's own k-mesh, r²SCAN without rVV10 gives a gap of 1.06 eV and the hybrid with 14.1% exact exchange 1.78 eV. That share is 1/ε∞, with ε∞ = 7.09 from r²SCAN's linear response for S4, since this one's own ε∞ wasn't calculated. Adding the shift gives 1.73 eV.

S306, an ordered state, has 15 atoms in the cell that was calculated.
Relaxed:
R3m; a 4.086, b 4.086, c 66.028, α 90.0, β 90.0, γ 120.0
Na 3a 0.667 0.333 0.835
Na 3a 0.333 0.667 0.948
Na 3a 0.667 0.333 0.725
Zn 3a 0.000 0.000 0.868
Zn 3a 0.333 0.667 0.903
Zn 3a 0.667 0.333 0.983
Zn 3a 0.333 0.667 0.682
Zn 3a 0.000 0.000 0.760
Zn 3a 0.333 0.667 0.792
As 3a 0.333 0.667 0.865
As 3a 0.000 0.000 0.978
As 3a 0.333 0.667 0.754
Se 3a 0.667 0.333 0.918
Se 3a 0.000 0.000 0.697
Se 3a 0.000 0.000 0.807
Na has 6 As/Se at 3.00–3.11 Å; Zn has 3 or 4 As/Se at 2.37–2.56 Å.
By those neighbours, the Na polyhedra share edges with one another and form sheets; the Zn polyhedra share corners with one another and form sheets. All the bonds between cations and anions together form a three-dimensional network.
Volume 21.21 Å³/atom. Energy +9.0 meV/atom above DFT's lowest, where the learned potential had +11.4 above its own lowest of these.
On the final k-mesh, 7×7×1, the largest force is 0.010 eV/Å.
The gap is 0.86 eV, and direct.
The valence top lies at Γ, and is 67% As p, 15% Zn p, 14% Zn d and 4% Se p, 2-fold degenerate or nearly so. Its inverse masses along x, y and z, as a mean over those bands, are 6.35, 6.38 and 0.03 per electron mass.
The conduction bottom lies at Γ, and is 49% Zn s, 31% Se s, 6% Na s, 4% As s and 3% Zn p. Its inverse masses along x, y and z are 6.59, 6.59 and 4.13 per electron mass.
The relaxation and the bands in r²SCAN+rVV10 took 8.91 CPU core-hours.
In our DFT code, on that code's own k-mesh, r²SCAN without rVV10 gives a gap of 0.91 eV and the hybrid with 14.1% exact exchange 1.64 eV. That share is 1/ε∞, with ε∞ = 7.09 from r²SCAN's linear response for S4, since this one's own ε∞ wasn't calculated. Adding the shift gives 1.59 eV.

S325, an ordered state, has 15 atoms in the cell that was calculated.
Relaxed:
R3m; a 4.085, b 4.085, c 66.193, α 90.0, β 90.0, γ 120.0
Na 3a 0.000 0.000 0.218
Na 3a 0.333 0.667 0.105
Na 3a 0.000 0.000 0.329
Zn 3a 0.667 0.333 0.182
Zn 3a 0.333 0.667 0.151
Zn 3a 0.667 0.333 0.070
Zn 3a 0.000 0.000 0.038
Zn 3a 0.333 0.667 0.286
Zn 3a 0.667 0.333 0.254
As 3a 0.333 0.667 0.188
As 3a 0.000 0.000 0.076
As 3a 0.333 0.667 0.248
Se 3a 0.667 0.333 0.135
Se 3a 0.667 0.333 0.024
Se 3a 0.667 0.333 0.300
Na has 6 As/Se at 3.00–3.11 Å; Zn has 3 or 4 As/Se at 2.39–2.57 Å.
By those neighbours, the Na polyhedra share edges with one another and form sheets; the Zn polyhedra share corners with one another and form sheets. All the bonds between cations and anions together form a three-dimensional network.
Volume 21.26 Å³/atom. Energy +12.2 meV/atom above DFT's lowest, where the learned potential had +12.7 above its own lowest of these.
On the final k-mesh, 7×7×1, the largest force is 0.022 eV/Å.
The gap is 0.80 eV, and direct to within 0.005 eV.
The valence top lies at Γ, and is 67% As p, 14% Zn p, 14% Zn d and 4% Se p, 2-fold degenerate or nearly so. Its inverse masses along x, y and z, as a mean over those bands, are 6.21, 6.21 and 0.02 per electron mass.
The conduction bottom lies at Γ, and is 48% Zn s, 32% Se s, 6% Na s, 4% As s and 3% As p. Its inverse masses along x, y and z are 6.47, 6.47 and 4.68 per electron mass.
The relaxation and the bands in r²SCAN+rVV10 took 7.36 CPU core-hours.
In our DFT code, on that code's own k-mesh, r²SCAN without rVV10 gives a gap of 0.85 eV and the hybrid with 14.1% exact exchange 1.58 eV. That share is 1/ε∞, with ε∞ = 7.09 from r²SCAN's linear response for S4, since this one's own ε∞ wasn't calculated. Adding the shift gives 1.53 eV.
The r²SCAN and hybrid runs together took 0.6 CPU core-hours.

S346-a, an ordered state of polymorph S346, has 10 atoms in the cell that was calculated.
Relaxed:
R3m; a 4.091, b 4.091, c 44.096, α 90.0, β 90.0, γ 120.0
Na 3a 0.000 0.000 0.298
Na 3a 0.333 0.667 0.130
Zn 3a 0.000 0.000 0.065
Zn 3a 0.667 0.333 0.019
Zn 3a 0.333 0.667 0.247
Zn 3a 0.667 0.333 0.194
As 3a 0.000 0.000 0.009
As 3a 0.667 0.333 0.250
Se 3a 0.667 0.333 0.087
Se 3a 0.000 0.000 0.172
Na has 6 As/Se at 3.00–3.18 Å; Zn has 3 or 4 As/Se at 2.37–2.55 Å.
By those neighbours, the Na polyhedra share edges with one another and form sheets; the Zn polyhedra share corners with one another and form sheets. All the bonds between cations and anions together form a three-dimensional network.
Volume 21.30 Å³/atom. Energy +12.9 meV/atom above DFT's lowest, where the learned potential had +14.4 above its own lowest of these.
On the final k-mesh, 7×7×2, the largest force is 0.018 eV/Å.
The gap is 0.89 eV, and direct to within 0.005 eV.
The valence top lies at T, and is 68% As p, 14% Zn p, 14% Zn d and 4% Se p, 2-fold degenerate or nearly so. Its inverse masses along x, y and z, as a mean over those bands, are 6.23, 6.23 and 0.04 per electron mass.
The conduction bottom lies at Γ, and is 44% Zn s, 30% Se s, 10% As s and 7% Na s. Its inverse masses along x, y and z are 7.28, 7.28 and 5.22 per electron mass.
The relaxation and the bands in r²SCAN+rVV10 took 5.87 CPU core-hours.
In our DFT code, on that code's own k-mesh, r²SCAN without rVV10 gives a gap of 0.94 eV and the hybrid with 14.1% exact exchange 1.66 eV. That share is 1/ε∞, with ε∞ = 7.08 from r²SCAN's linear response for a separately relaxed structure of the compound. Adding the shift gives 1.60 eV.
The r²SCAN and hybrid runs together took 0.35 CPU core-hours.

S346-b, an ordered state of polymorph S346, has 40 atoms in the cell that was calculated.
Relaxed:
Cm; a 14.175, b 8.191, c 14.841, α 90.0, β 99.3, γ 90.0
Na 2a 0.849 0.000 0.106
Na 2a 0.766 0.000 0.611
Na 2a 0.352 0.000 0.106
Na 2a 0.269 0.000 0.612
Na 4b 0.602 0.753 0.106
Na 4b 0.521 0.752 0.612
Zn 2a 0.965 0.000 0.792
Zn 4b 0.400 0.766 0.932
Zn 4b 0.460 0.750 0.261
Zn 4b 0.321 0.751 0.422
Zn 2a 0.479 0.000 0.805
Zn 4b 0.712 0.767 0.805
Zn 2a 0.654 0.000 0.922
Zn 2a 0.711 0.000 0.262
Zn 2a 0.571 0.000 0.423
Zn 2a 0.166 0.000 0.932
Zn 2a 0.210 0.000 0.261
Zn 2a 0.070 0.000 0.418
As 4b 0.292 0.750 0.253
As 2a 0.499 0.000 0.977
As 4b 0.745 0.754 0.978
As 2a 0.622 0.000 0.735
As 2a 0.543 0.000 0.254
As 2a 0.041 0.000 0.247
Se 2a 0.994 0.000 0.964
Se 4b 0.373 0.752 0.745
Se 2a 0.916 0.000 0.487
Se 2a 0.415 0.000 0.487
Se 4b 0.665 0.747 0.485
Se 2a 0.125 0.000 0.746
Na has 6 As/Se at 2.95–3.21 Å; Zn has 3 or 4 As/Se at 2.36–2.74 Å.
By those neighbours, the Na polyhedra share edges with one another and form sheets; the Zn polyhedra share corners and edges with one another and form sheets. All the bonds between cations and anions together form a three-dimensional network.
Volume 21.26 Å³/atom. Energy +17.5 meV/atom above DFT's lowest, where the learned potential had +19.2 above its own lowest of these.
On the final k-mesh, 4×4×2, the largest force is 0.042 eV/Å.
The gap is 1.04 eV, and the smallest direct one 1.05 eV.
The valence top lies at k = (0.000, 0.000, 0.500) in the calculated cell's axes, and is 65% As p, 14% Zn p, 13% Zn d and 7% Se p. Its inverse masses along x, y and z are 2.59, 1.60 and 0.13 per electron mass.
The conduction bottom lies at k = (0.000, 0.000, 0.000) in the calculated cell's axes, and is 40% Zn s, 28% Se s, 15% As s and 7% Na s. Its inverse masses along x, y and z are 7.81, 7.77 and 5.45 per electron mass.
The relaxation and the bands in r²SCAN+rVV10 took 50.37 CPU core-hours.
In our DFT code, on that code's own k-mesh, r²SCAN without rVV10 gives a gap of 1.10 eV and the hybrid with 14.1% exact exchange 1.82 eV. That share is 1/ε∞, with ε∞ = 7.08 from r²SCAN's linear response for a separately relaxed structure of the compound. Adding the shift gives 1.76 eV.
The r²SCAN and hybrid runs together took 6.85 CPU core-hours.

S4, an ordered state of polymorph F1, has 10 atoms in the cell that was calculated.
Its relaxation, from the learned potential's structure, with the volume in Å³/atom, the pressure in GPa, the largest force in eV/Å and the energy in meV/atom above the last step's:
21.285 -0.44 0.112 +0.58
20.862 +0.37 0.114 +0.50
21.060 +0.13 0.008 0.00
Relaxed:
P-3m1; a 4.101, b 4.101, c 14.461, α 90.0, β 90.0, γ 120.0
Na 1a 0.000 0.000 0.000
Na 1b 0.000 0.000 0.500
Zn 2d 0.667 0.333 0.696
Zn 2d 0.333 0.667 0.841
As 2d 0.667 0.333 0.866
Se 2d 0.333 0.667 0.629
Na has 6 As/Se at 3.01–3.06 Å; Zn has 3 or 4 As/Se at 2.39–2.56 Å.
By those neighbours, the Na polyhedra share edges with one another and form sheets; the Zn polyhedra share corners with one another and form sheets. All the bonds between cations and anions together form a three-dimensional network.

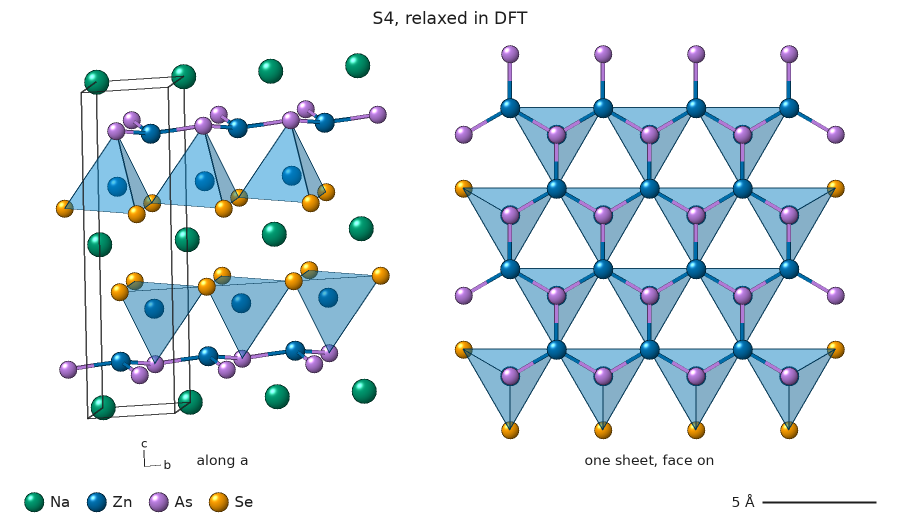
S4, relaxed in DFT, seen along a (left) and as one sheet, face on (right), with its conventional cell outlined. Polyhedra are drawn round Zn where four to nine neighbours enclose it, and the bonds of Na are left out.

Volume 21.06 Å³/atom. Energy 0.0 meV/atom above DFT's lowest, where the learned potential had +0.2 above its own lowest of these.
On the final k-mesh, 7×7×2, the largest force is 0.029 eV/Å.
The gap is 0.87 eV, and direct.
The valence top lies at Γ, and is 68% As p, 14% Zn p, 14% Zn d and 4% Se p, 2-fold degenerate or nearly so. Its inverse masses along x, y and z, as a mean over those bands, are 6.61, 6.62 and 0.08 per electron mass.
The conduction bottom lies at Γ, and is 49% Zn s, 31% Se s, 6% Na s, 4% As s and 3% As p. Its inverse masses along x, y and z are 6.50, 6.50 and 4.51 per electron mass.
The relaxation and the bands in r²SCAN+rVV10 took 3.29 CPU core-hours.
In our DFT code, on that code's own k-mesh, r²SCAN without rVV10 gives a gap of 0.92 eV and the hybrid with 14.1% exact exchange 1.64 eV. That share is 1/ε∞, with ε∞ = 7.09 from r²SCAN's linear response for this state. Adding the shift gives 1.59 eV.
The bands nearest the valence top, in eV from it:
Γ: -1.77 -1.66 -1.66 -0.96 -0.16 -0.16 0.00 0.00 0.87 1.21 1.76 2.08 4.67 5.09 5.09 5.14
M: -3.41 -2.90 -2.79 -2.76 -1.85 -1.68 -1.63 -1.47 1.84 2.11 2.39 2.41 2.91 3.12 3.88 5.57
K: -4.51 -4.31 -3.29 -2.97 -2.71 -2.71 -1.73 -1.73 2.60 2.60 3.26 4.36 4.36 4.46 5.79 5.89
A: -1.77 -1.73 -1.66 -1.66 -0.15 -0.15 -0.01 -0.01 1.20 1.20 1.82 2.00 4.44 5.07 5.07 5.08
L: -3.15 -3.05 -2.89 -2.81 -1.86 -1.62 -1.59 -1.50 1.81 2.01 2.27 2.42 3.21 3.37 4.22 4.50
H: -4.46 -4.38 -3.17 -3.07 -2.61 -2.61 -1.85 -1.85 2.98 2.98 3.65 3.77 3.81 3.81 5.75 5.75
0.1 of the way from Γ to M: -1.81 -1.81 -1.69 -0.97 -0.44 -0.31 -0.21 -0.05 1.05 1.42 2.04 2.30 4.68 4.98 5.00 5.10
0.2 of the way from Γ to M: -2.11 -1.90 -1.78 -1.12 -0.92 -0.89 -0.36 -0.19 1.44 1.84 2.54 2.77 4.47 4.71 4.89 4.93
0.3 of the way from Γ to M: -2.24 -2.04 -1.92 -1.70 -1.56 -0.98 -0.56 -0.39 1.87 2.24 2.93 3.15 4.10 4.44 4.92 4.98
0.4 of the way from Γ to M: -2.47 -2.27 -2.21 -2.09 -1.96 -1.05 -0.79 -0.62 2.19 2.44 3.07 3.19 3.88 4.18 4.96 5.27
0.5 of the way from Γ to M: -3.00 -2.69 -2.38 -2.27 -1.96 -1.15 -1.02 -0.85 2.30 2.42 2.96 3.06 3.78 3.93 4.74 5.40
0.6 of the way from Γ to M: -3.48 -2.88 -2.55 -2.43 -1.87 -1.28 -1.22 -1.06 2.19 2.35 2.70 3.02 3.53 3.74 4.47 5.38
0.7 of the way from Γ to M: -3.71 -2.89 -2.70 -2.58 -1.78 -1.46 -1.39 -1.23 2.03 2.27 2.48 2.97 3.20 3.53 4.22 5.49
0.8 of the way from Γ to M: -3.63 -2.83 -2.81 -2.69 -1.72 -1.64 -1.52 -1.36 1.91 2.20 2.34 2.88 2.93 3.33 4.03 5.59
0.9 of the way from Γ to M: -3.48 -2.88 -2.78 -2.77 -1.79 -1.68 -1.60 -1.44 1.85 2.14 2.31 2.60 2.91 3.18 3.92 5.58
0.1 of the way from M to K: -3.40 -2.96 -2.83 -2.75 -1.85 -1.68 -1.67 -1.51 1.90 2.17 2.43 2.44 2.98 3.15 3.89 5.57
0.2 of the way from M to K: -3.38 -3.09 -2.95 -2.74 -1.88 -1.78 -1.68 -1.63 2.05 2.29 2.50 2.57 3.17 3.23 3.92 5.55
0.3 of the way from M to K: -3.35 -3.27 -3.12 -2.73 -2.03 -1.85 -1.81 -1.65 2.24 2.36 2.73 2.79 3.37 3.46 4.00 5.33
0.4 of the way from M to K: -3.50 -3.40 -3.24 -2.74 -2.23 -2.07 -1.81 -1.64 2.40 2.40 3.05 3.08 3.50 3.82 4.16 5.16
0.5 of the way from M to K: -3.73 -3.60 -3.20 -2.80 -2.39 -2.30 -1.81 -1.64 2.44 2.51 3.35 3.41 3.63 4.21 4.41 5.10
0.6 of the way from M to K: -3.96 -3.82 -3.13 -2.92 -2.51 -2.48 -1.81 -1.64 2.47 2.58 3.43 3.76 3.87 4.55 4.71 5.19
0.7 of the way from M to K: -4.17 -4.01 -3.06 -3.05 -2.68 -2.53 -1.80 -1.65 2.51 2.62 3.39 4.05 4.10 4.65 5.05 5.38
0.8 of the way from M to K: -4.35 -4.17 -3.19 -2.97 -2.80 -2.57 -1.78 -1.67 2.54 2.63 3.33 4.23 4.24 4.58 5.45 5.73
0.9 of the way from M to K: -4.47 -4.28 -3.26 -2.96 -2.80 -2.63 -1.76 -1.69 2.57 2.62 3.28 4.31 4.35 4.50 5.77 5.81
0.1 of the way from K to Γ: -4.36 -4.19 -3.20 -2.93 -2.90 -2.54 -1.78 -1.66 2.52 2.69 3.33 4.21 4.36 4.53 5.70 5.84
0.2 of the way from K to Γ: -4.05 -3.90 -3.22 -2.92 -2.69 -2.47 -1.74 -1.63 2.49 2.84 3.54 4.00 4.21 4.66 5.38 5.50
0.3 of the way from K to Γ: -3.72 -3.53 -3.42 -2.63 -2.57 -2.29 -1.65 -1.58 2.53 3.06 3.79 3.86 3.98 4.73 5.03 5.05
0.4 of the way from K to Γ: -3.67 -3.16 -3.15 -2.71 -2.15 -1.91 -1.72 -1.38 2.65 3.34 3.57 3.68 4.27 4.63 4.66 4.80
0.5 of the way from K to Γ: -3.37 -2.86 -2.76 -2.60 -1.89 -1.63 -1.49 -1.19 2.74 3.31 3.45 3.64 4.23 4.38 4.51 4.84
0.6 of the way from K to Γ: -2.83 -2.56 -2.38 -2.27 -1.96 -1.19 -1.14 -0.97 2.54 2.97 3.48 3.87 3.92 4.01 4.52 4.92
0.7 of the way from K to Γ: -2.35 -2.14 -2.12 -1.87 -1.75 -1.01 -0.78 -0.60 2.10 2.52 3.26 3.52 3.95 4.23 4.60 5.05
0.8 of the way from K to Γ: -2.17 -1.95 -1.84 -1.26 -1.11 -0.93 -0.44 -0.28 1.59 1.99 2.72 2.95 4.36 4.59 4.78 4.98
0.9 of the way from K to Γ: -1.86 -1.82 -1.70 -0.97 -0.51 -0.39 -0.23 -0.07 1.10 1.48 2.11 2.37 4.68 4.95 4.96 5.06
0.1 of the way from Γ to A: -1.77 -1.66 -1.66 -0.97 -0.16 -0.16 0.00 0.00 0.87 1.21 1.76 2.08 4.66 5.09 5.09 5.14
0.2 of the way from Γ to A: -1.77 -1.66 -1.66 -1.01 -0.16 -0.16 0.00 0.00 0.90 1.21 1.76 2.08 4.65 5.09 5.09 5.14
0.3 of the way from Γ to A: -1.77 -1.66 -1.66 -1.06 -0.16 -0.16 0.00 0.00 0.94 1.21 1.76 2.08 4.62 5.09 5.09 5.13
0.4 of the way from Γ to A: -1.77 -1.66 -1.66 -1.14 -0.16 -0.16 0.00 0.00 0.98 1.22 1.76 2.07 4.59 5.08 5.08 5.13
0.5 of the way from Γ to A: -1.77 -1.66 -1.66 -1.23 -0.16 -0.16 0.00 0.00 1.03 1.22 1.77 2.06 4.55 5.08 5.08 5.13
0.6 of the way from Γ to A: -1.77 -1.66 -1.66 -1.33 -0.16 -0.16 0.00 0.00 1.08 1.22 1.77 2.05 4.52 5.08 5.08 5.12
0.7 of the way from Γ to A: -1.77 -1.66 -1.66 -1.44 -0.16 -0.16 -0.01 -0.01 1.12 1.22 1.79 2.04 4.49 5.07 5.07 5.12
0.8 of the way from Γ to A: -1.77 -1.66 -1.66 -1.55 -0.16 -0.16 -0.01 -0.01 1.15 1.22 1.80 2.02 4.46 5.07 5.07 5.11
0.9 of the way from Γ to A: -1.77 -1.66 -1.66 -1.65 -0.15 -0.15 -0.01 -0.01 1.18 1.21 1.81 2.01 4.45 5.07 5.07 5.09
0.1 of the way from A to L: -1.80 -1.74 -1.69 -1.63 -0.45 -0.27 -0.21 -0.06 1.36 1.38 2.07 2.24 4.45 4.78 5.03 5.14
0.2 of the way from A to L: -1.90 -1.81 -1.79 -1.59 -1.05 -0.77 -0.35 -0.20 1.72 1.78 2.57 2.70 4.35 4.49 4.85 5.06
0.3 of the way from A to L: -2.06 -2.04 -1.93 -1.77 -1.49 -1.18 -0.55 -0.41 2.06 2.21 2.94 3.06 3.96 4.43 4.75 5.07
0.4 of the way from A to L: -2.53 -2.39 -2.20 -2.10 -1.46 -1.36 -0.77 -0.64 2.23 2.47 3.05 3.16 3.63 4.37 4.71 5.28
0.5 of the way from A to L: -3.03 -2.95 -2.38 -2.27 -1.47 -1.39 -0.99 -0.87 2.18 2.49 2.94 3.11 3.38 4.30 4.63 5.63
0.6 of the way from A to L: -3.37 -3.29 -2.54 -2.44 -1.53 -1.38 -1.20 -1.08 2.03 2.38 2.75 2.96 3.22 4.13 4.53 5.39
0.7 of the way from A to L: -3.44 -3.33 -2.69 -2.59 -1.62 -1.41 -1.36 -1.26 1.89 2.24 2.57 2.76 3.12 3.92 4.41 5.07
0.8 of the way from A to L: -3.34 -3.22 -2.80 -2.71 -1.73 -1.49 -1.48 -1.39 1.81 2.12 2.42 2.58 3.09 3.71 4.29 4.78
0.9 of the way from A to L: -3.21 -3.10 -2.87 -2.78 -1.82 -1.57 -1.57 -1.47 1.80 2.04 2.32 2.46 3.13 3.50 4.23 4.58
0.1 of the way from L to H: -3.14 -3.07 -2.91 -2.85 -1.86 -1.65 -1.61 -1.54 1.85 2.06 2.33 2.46 3.24 3.40 4.22 4.50
0.2 of the way from L to H: -3.15 -3.12 -2.97 -2.93 -1.86 -1.79 -1.68 -1.61 1.98 2.21 2.51 2.60 3.32 3.52 4.24 4.54
0.3 of the way from L to H: -3.30 -3.16 -3.09 -2.92 -1.99 -1.91 -1.83 -1.61 2.13 2.40 2.79 2.82 3.46 3.71 4.28 4.60
0.4 of the way from L to H: -3.51 -3.38 -3.06 -2.89 -2.21 -2.11 -1.86 -1.62 2.29 2.57 3.11 3.13 3.63 3.93 4.38 4.66
0.5 of the way from L to H: -3.73 -3.62 -3.02 -2.86 -2.43 -2.33 -1.87 -1.64 2.44 2.71 3.40 3.48 3.80 4.13 4.53 4.62
0.6 of the way from L to H: -3.95 -3.85 -2.99 -2.84 -2.61 -2.50 -1.88 -1.67 2.58 2.82 3.60 3.71 3.92 4.21 4.64 4.65
0.7 of the way from L to H: -4.15 -4.06 -3.02 -2.89 -2.70 -2.58 -1.89 -1.71 2.71 2.91 3.67 3.81 3.91 4.09 4.90 5.00
0.8 of the way from L to H: -4.31 -4.23 -3.09 -2.98 -2.70 -2.59 -1.90 -1.75 2.82 2.98 3.67 3.81 3.85 3.95 5.29 5.41
0.9 of the way from L to H: -4.42 -4.34 -3.15 -3.05 -2.65 -2.59 -1.89 -1.80 2.92 3.00 3.65 3.78 3.82 3.86 5.62 5.69
0.1 of the way from H to A: -4.33 -4.25 -3.09 -2.99 -2.73 -2.61 -1.89 -1.73 2.88 2.97 3.64 3.73 3.94 3.98 5.54 5.60
0.2 of the way from H to A: -4.03 -3.94 -2.98 -2.88 -2.74 -2.71 -1.80 -1.56 2.79 2.88 3.68 3.76 4.09 4.31 5.19 5.43
0.3 of the way from H to A: -3.67 -3.56 -3.17 -3.00 -2.50 -2.37 -1.66 -1.43 2.75 2.79 3.72 3.91 4.21 4.56 4.87 5.09
0.4 of the way from H to A: -3.42 -3.29 -3.13 -3.04 -2.10 -1.95 -1.52 -1.35 2.72 2.82 3.62 4.10 4.36 4.41 4.71 4.78
0.5 of the way from H to A: -3.23 -3.23 -2.77 -2.68 -1.69 -1.51 -1.40 -1.33 2.67 2.98 3.36 4.06 4.25 4.25 4.60 4.81
0.6 of the way from H to A: -2.84 -2.77 -2.39 -2.32 -1.43 -1.41 -1.13 -1.03 2.55 2.93 3.28 3.74 3.95 4.29 4.53 4.78
0.7 of the way from H to A: -2.29 -2.24 -2.01 -1.96 -1.47 -1.27 -0.75 -0.62 2.27 2.47 3.24 3.36 3.89 4.37 4.55 4.82
0.8 of the way from H to A: -1.96 -1.90 -1.81 -1.58 -1.23 -0.91 -0.43 -0.29 1.85 1.93 2.75 2.86 4.26 4.44 4.73 4.97
0.9 of the way from H to A: -1.81 -1.75 -1.70 -1.62 -0.53 -0.34 -0.22 -0.08 1.41 1.44 2.14 2.31 4.45 4.72 4.99 5.14
0.1 of the way from L to M: -3.17 -3.03 -2.89 -2.81 -1.86 -1.62 -1.60 -1.50 1.80 2.01 2.27 2.43 3.19 3.37 4.18 4.54
0.2 of the way from L to M: -3.21 -2.99 -2.89 -2.81 -1.86 -1.62 -1.60 -1.49 1.80 2.03 2.25 2.46 3.13 3.37 4.13 4.65
0.3 of the way from L to M: -3.25 -2.94 -2.89 -2.80 -1.86 -1.62 -1.60 -1.49 1.79 2.05 2.24 2.50 3.06 3.36 4.07 4.78
0.4 of the way from L to M: -3.29 -2.90 -2.89 -2.80 -1.87 -1.63 -1.61 -1.48 1.79 2.07 2.24 2.54 2.97 3.34 4.02 4.93
0.5 of the way from L to M: -3.32 -2.90 -2.86 -2.80 -1.87 -1.63 -1.61 -1.48 1.79 2.09 2.24 2.59 2.89 3.30 3.98 5.08
0.6 of the way from L to M: -3.35 -2.90 -2.83 -2.79 -1.87 -1.64 -1.62 -1.47 1.80 2.10 2.26 2.60 2.84 3.26 3.95 5.22
0.7 of the way from L to M: -3.38 -2.90 -2.80 -2.79 -1.86 -1.65 -1.62 -1.47 1.81 2.10 2.28 2.58 2.83 3.22 3.92 5.36
0.8 of the way from L to M: -3.39 -2.90 -2.79 -2.78 -1.86 -1.66 -1.63 -1.47 1.83 2.11 2.31 2.52 2.86 3.17 3.90 5.47
0.9 of the way from L to M: -3.40 -2.90 -2.79 -2.77 -1.85 -1.67 -1.63 -1.47 1.83 2.11 2.35 2.46 2.90 3.13 3.88 5.54
0.1 of the way from H to K: -4.46 -4.38 -3.18 -3.07 -2.61 -2.61 -1.85 -1.85 2.96 2.96 3.61 3.82 3.83 3.83 5.76 5.76
0.2 of the way from H to K: -4.47 -4.37 -3.19 -3.06 -2.62 -2.62 -1.84 -1.84 2.93 2.93 3.55 3.88 3.88 3.90 5.76 5.76
0.3 of the way from H to K: -4.47 -4.36 -3.21 -3.04 -2.63 -2.63 -1.83 -1.83 2.87 2.87 3.48 3.95 3.95 3.99 5.77 5.77
0.4 of the way from H to K: -4.48 -4.35 -3.23 -3.03 -2.65 -2.65 -1.81 -1.81 2.81 2.81 3.43 4.03 4.03 4.08 5.79 5.79
0.5 of the way from H to K: -4.49 -4.34 -3.24 -3.01 -2.67 -2.67 -1.79 -1.79 2.75 2.75 3.38 4.11 4.11 4.17 5.80 5.80
0.6 of the way from H to K: -4.50 -4.33 -3.26 -3.00 -2.68 -2.68 -1.77 -1.77 2.70 2.70 3.33 4.19 4.19 4.26 5.82 5.82
0.7 of the way from H to K: -4.50 -4.32 -3.27 -2.99 -2.69 -2.69 -1.75 -1.75 2.66 2.66 3.30 4.26 4.26 4.34 5.85 5.85
0.8 of the way from H to K: -4.51 -4.32 -3.28 -2.98 -2.71 -2.71 -1.74 -1.74 2.62 2.62 3.28 4.31 4.31 4.41 5.86 5.87
0.9 of the way from H to K: -4.51 -4.31 -3.29 -2.98 -2.71 -2.71 -1.73 -1.73 2.60 2.60 3.27 4.35 4.35 4.45 5.81 5.89
The density of states per eV and atom, smeared by 0.1 eV, against the energy in eV from the valence top. An orbital's share counts only what lies in the atoms' spheres. Energies with no states are left out. Columns: total, Zn s, Zn p, Zn d, As p, Se p.
-7.8: 0.32 0.00 0.00 0.28 0.01 0.00
-7.6: 4.47 0.03 0.01 4.06 0.06 0.05
-7.4: 7.36 0.02 0.01 6.87 0.09 0.04
-7.2: 5.34 0.01 0.00 5.08 0.03 0.01
-7.0: 1.97 0.01 0.00 1.83 0.01 0.01
-6.8: 0.50 0.01 0.00 0.44 0.00 0.00
-6.6: 0.02 0.00 0.00 0.02 0.00 0.00
-5.8: 0.12 0.02 0.00 0.01 0.01 0.02
-5.6: 0.37 0.07 0.01 0.03 0.03 0.07
-5.4: 0.34 0.07 0.01 0.03 0.02 0.07
-5.2: 0.75 0.14 0.01 0.07 0.08 0.11
-5.0: 0.56 0.11 0.01 0.05 0.07 0.06
-4.8: 0.50 0.08 0.01 0.04 0.06 0.06
-4.6: 0.47 0.08 0.01 0.05 0.06 0.05
-4.4: 0.21 0.03 0.01 0.02 0.02 0.03
-4.2: 0.24 0.01 0.02 0.01 0.02 0.05
-4.0: 0.21 0.02 0.01 0.01 0.02 0.04
-3.8: 0.12 0.01 0.01 0.01 0.01 0.03
-3.6: 0.36 0.02 0.03 0.02 0.04 0.08
-3.4: 0.45 0.02 0.03 0.02 0.05 0.11
-3.2: 0.71 0.02 0.06 0.03 0.08 0.18
-3.0: 0.68 0.02 0.05 0.04 0.09 0.15
-2.8: 0.77 0.02 0.06 0.04 0.09 0.22
-2.6: 0.40 0.01 0.03 0.02 0.03 0.13
-2.4: 0.42 0.01 0.03 0.02 0.04 0.14
-2.2: 0.39 0.01 0.04 0.02 0.09 0.07
-2.0: 0.64 0.01 0.05 0.04 0.14 0.13
-1.8: 0.72 0.02 0.04 0.04 0.18 0.14
-1.6: 0.88 0.03 0.05 0.05 0.24 0.15
-1.4: 0.64 0.01 0.05 0.04 0.20 0.10
-1.2: 0.42 0.01 0.04 0.03 0.14 0.05
-1.0: 0.27 0.00 0.02 0.02 0.09 0.04
-0.8: 0.03 0.00 0.00 0.00 0.01 0.01
-0.6: 0.08 0.00 0.01 0.01 0.04 0.00
-0.4: 0.14 0.00 0.02 0.01 0.07 0.01
-0.2: 0.06 0.00 0.01 0.01 0.03 0.00
0.0: 0.04 0.00 0.00 0.00 0.02 0.00
0.8: 0.01 0.00 0.00 0.00 0.00 0.00
1.0: 0.01 0.00 0.00 0.00 0.00 0.00
1.2: 0.02 0.01 0.00 0.00 0.00 0.00
1.6: 0.02 0.00 0.00 0.00 0.00 0.00
1.8: 0.16 0.03 0.01 0.00 0.00 0.01
2.0: 0.22 0.05 0.01 0.00 0.00 0.01
2.2: 0.34 0.07 0.02 0.01 0.01 0.02
2.4: 0.58 0.09 0.05 0.01 0.01 0.03
2.6: 0.37 0.07 0.02 0.01 0.01 0.03
2.8: 0.48 0.06 0.04 0.01 0.02 0.02
3.0: 0.63 0.09 0.05 0.01 0.04 0.04
3.2: 0.66 0.12 0.05 0.01 0.04 0.05
3.4: 0.30 0.03 0.03 0.01 0.02 0.01
3.6: 0.43 0.04 0.04 0.01 0.03 0.02
3.8: 0.43 0.04 0.04 0.01 0.04 0.02
4.0: 0.69 0.09 0.05 0.02 0.07 0.03
4.2: 0.54 0.05 0.05 0.01 0.04 0.04
4.4: 0.46 0.02 0.06 0.01 0.02 0.03
4.6: 0.49 0.02 0.06 0.02 0.03 0.02
4.8: 0.35 0.01 0.04 0.01 0.02 0.01
5.0: 0.47 0.01 0.07 0.01 0.02 0.01
5.2: 0.41 0.01 0.07 0.01 0.02 0.01
5.4: 0.55 0.01 0.08 0.02 0.02 0.03
5.6: 0.65 0.02 0.10 0.02 0.04 0.03
5.8: 0.57 0.02 0.08 0.02 0.04 0.02
6.0: 0.73 0.02 0.10 0.02 0.05 0.04
6.2: 0.73 0.02 0.11 0.02 0.04 0.05
6.4: 0.56 0.01 0.07 0.02 0.03 0.05
6.6: 0.57 0.01 0.06 0.02 0.03 0.05
6.8: 0.54 0.01 0.05 0.02 0.04 0.03
7.0: 0.40 0.01 0.04 0.01 0.04 0.03
7.2: 0.36 0.01 0.04 0.01 0.03 0.02
7.4: 0.62 0.01 0.07 0.02 0.04 0.04
7.6: 0.44 0.01 0.05 0.01 0.03 0.03
7.8: 0.55 0.01 0.07 0.02 0.04 0.03
8.0: 0.54 0.01 0.08 0.02 0.03 0.03
8.2: 0.26 0.01 0.03 0.01 0.01 0.01
8.4: 0.29 0.01 0.02 0.01 0.01 0.01
8.6: 0.48 0.01 0.05 0.01 0.01 0.02
8.8: 0.59 0.01 0.06 0.02 0.02 0.02
9.0: 0.52 0.01 0.06 0.02 0.03 0.02
9.2: 0.57 0.02 0.06 0.02 0.03 0.02
9.4: 0.56 0.02 0.07 0.02 0.03 0.03
9.6: 0.62 0.01 0.07 0.02 0.02 0.03
9.8: 0.52 0.01 0.05 0.02 0.02 0.03
10.0: 0.71 0.02 0.07 0.03 0.04 0.04

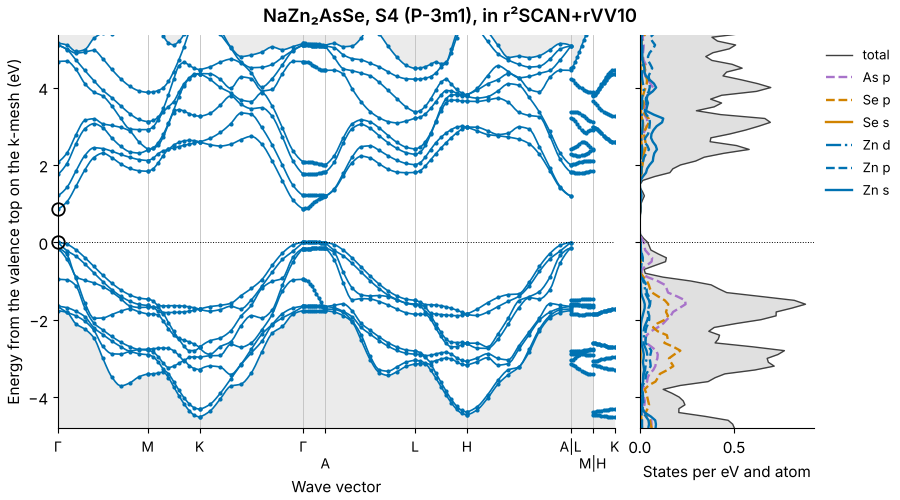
Bands and density of states of S4, in its cell of 10 atoms. The gap is 0.87 eV and direct. The valence top lies at Γ with most weight on As p, and the conduction bottom at Γ with most on Zn s. Dots are calculated levels and lines join them in order of energy; only 16 bands round the valence top were kept, and any others lie in the grey areas. Rings mark the band edges.

S416, an ordered state, has 10 atoms in the cell that was calculated.
Relaxed:
P63mc; a 4.088, b 4.088, c 14.949, α 90.0, β 90.0, γ 120.0
Na 2a 0.000 0.000 0.285
Zn 2b 0.333 0.667 0.123
Zn 2b 0.333 0.667 0.483
As 2b 0.333 0.667 0.648
Se 2b 0.333 0.667 0.918
Na has 6 As/Se at 3.08–3.13 Å; Zn has 3 or 4 As/Se at 2.39–2.56 Å.
By those neighbours, the Na polyhedra share edges with one another and form sheets; the Zn polyhedra share corners with one another and form sheets. All the bonds between cations and anions together form a three-dimensional network.
Volume 21.64 Å³/atom. Energy +23.1 meV/atom above DFT's lowest, where the learned potential had +20.5 above its own lowest of these.
On the final k-mesh, 7×7×2, the largest force is 0.079 eV/Å.
The gap is 0.77 eV, and direct.
The valence top lies at Γ, and is 66% As p, 14% Zn p, 14% Zn d and 5% Se p, 2-fold degenerate or nearly so. Its inverse masses along x, y and z, as a mean over those bands, are 5.22, 5.22 and 0.23 per electron mass.
The conduction bottom lies at Γ, and is 44% Zn s, 32% Se s, 8% Na s, 7% As s and 3% Zn p. Its inverse masses along x, y and z are 6.89, 6.89 and 5.01 per electron mass.
The relaxation and the bands in r²SCAN+rVV10 took 4.22 CPU core-hours.
In our DFT code, on that code's own k-mesh, r²SCAN without rVV10 gives a gap of 0.82 eV and the hybrid with 13.8% exact exchange 1.51 eV. That share is 1/ε∞, with ε∞ = 7.24 from r²SCAN's linear response for this state. Adding the shift gives 1.46 eV.
The r²SCAN and hybrid runs together took 0.15 CPU core-hours.

S430, an ordered state, has 60 atoms in the cell that was calculated.
Relaxed:
P1; a 10.102, b 10.863, c 12.453, α 112.0, β 90.4, γ 90.8
Na 0.004 0.503 0.164
Na 0.519 0.007 0.999
Na 0.743 0.256 0.257
Na 0.243 0.738 0.403
Na 0.002 0.500 0.496
Na 0.501 0.003 0.326
Na 0.754 0.261 0.582
Na 0.246 0.735 0.745
Na 0.005 0.504 0.839
Na 0.751 0.257 0.924
Na 0.251 0.746 0.083
Na 0.106 0.224 0.926
Zn 0.111 0.220 0.231
Zn 0.424 0.252 0.247
Zn 0.578 0.754 0.413
Zn 0.878 0.787 0.427
Zn 0.362 0.477 0.154
Zn 0.207 0.966 0.979
Zn 0.639 0.528 0.172
Zn 0.835 0.991 0.330
Zn 0.117 0.224 0.577
Zn 0.437 0.241 0.584
Zn 0.586 0.744 0.747
Zn 0.909 0.776 0.761
Zn 0.350 0.475 0.492
Zn 0.170 0.002 0.329
Zn 0.651 0.525 0.502
Zn 0.822 0.002 0.659
Zn 0.390 0.929 0.638
Zn 0.424 0.253 0.912
Zn 0.580 0.757 0.086
Zn 0.890 0.777 0.087
Zn 0.370 0.479 0.826
Zn 0.141 0.030 0.679
Zn 0.640 0.531 0.845
Zn 0.876 0.986 0.008
As 0.284 0.052 0.178
As 0.463 0.701 0.232
As 0.706 0.959 0.483
As 0.537 0.304 0.099
As 0.288 0.046 0.517
As 0.463 0.701 0.565
As 0.532 0.312 0.436
As 0.304 0.039 0.833
As 0.036 0.799 0.932
As 0.466 0.708 0.900
As 0.721 0.955 0.150
As 0.548 0.305 0.767
Se 0.209 0.451 0.316
Se 0.030 0.797 0.267
Se 0.791 0.555 0.349
Se 0.941 0.220 0.092
Se 0.209 0.451 0.651
Se 0.030 0.806 0.597
Se 0.787 0.559 0.682
Se 0.729 0.952 0.817
Se 0.981 0.195 0.402
Se 0.223 0.465 0.984
Se 0.791 0.549 0.016
Se 0.961 0.204 0.728
Na has 4 or 6 As/Se at 2.68–3.22 Å; Zn has 3 or 4 As/Se at 2.36–2.80 Å.
By those neighbours, the Na polyhedra share corners and edges with one another and form a three-dimensional network; the Zn polyhedra share corners and edges with one another and form a three-dimensional network. All the bonds between cations and anions together form a three-dimensional network.
Volume 21.12 Å³/atom. Energy +23.1 meV/atom above DFT's lowest, where the learned potential had +21.6 above its own lowest of these.
On the final k-mesh, 3×3×2, the largest force is 0.066 eV/Å.
The gap is 1.29 eV, and direct.
The valence top lies at k = (0.000, 0.000, 0.000) in the calculated cell's axes, and is 51% As p, 25% Se p, 12% Zn d and 8% Zn p. Its inverse masses along x, y and z are 2.92, 5.12 and 0.76 per electron mass.
The conduction bottom lies at k = (0.000, 0.000, 0.000) in the calculated cell's axes, and is 43% Zn s, 25% As s, 15% Se s, 4% Na s and 4% As p. Its inverse masses along x, y and z are 5.81, 6.78 and 8.68 per electron mass.
The relaxation and the bands in r²SCAN+rVV10 took 65.83 CPU core-hours.
In our DFT code, on that code's own k-mesh, r²SCAN without rVV10 gives a gap of 1.33 eV and the hybrid with 14.1% exact exchange 2.06 eV. That share is 1/ε∞, with ε∞ = 7.09 from r²SCAN's linear response for S4, since this one's own ε∞ wasn't calculated. Adding the shift gives 2.01 eV.
The r²SCAN and hybrid runs together took 19.5 CPU core-hours.

S492, an ordered state of polymorph S416, has 20 atoms in the cell that was calculated.
Relaxed:
Pm; a 7.072, b 4.085, c 14.795, α 90.0, β 90.6, γ 90.0
Na 1a 0.009 0.000 0.754
Na 1b 0.490 0.500 0.252
Na 1b 0.499 0.500 0.755
Na 1a 0.002 0.000 0.252
Zn 1b 0.855 0.500 0.936
Zn 1b 0.166 0.500 0.418
Zn 1b 0.192 0.500 0.060
Zn 1b 0.831 0.500 0.554
Zn 1a 0.308 0.000 0.948
Zn 1a 0.665 0.000 0.411
Zn 1a 0.645 0.000 0.072
Zn 1a 0.338 0.000 0.555
As 1a 0.331 0.000 0.389
As 1b 0.174 0.500 0.883
As 1a 0.326 0.000 0.124
As 1b 0.832 0.500 0.387
Se 1b 0.168 0.500 0.619
Se 1a 0.664 0.000 0.896
Se 1a 0.670 0.000 0.624
Se 1b 0.836 0.500 0.112
Na has 6 As/Se at 2.98–3.24 Å; Zn has 3 or 4 As/Se at 2.38–2.64 Å.
By those neighbours, the Na polyhedra share edges with one another and form sheets; the Zn polyhedra share corners and edges with one another and form sheets. All the bonds between cations and anions together form a three-dimensional network.
Volume 21.37 Å³/atom. Energy +28.2 meV/atom above DFT's lowest, where the learned potential had +25.6 above its own lowest of these.
On the final k-mesh, 6×4×2, the largest force is 0.004 eV/Å.
The gap is 0.77 eV, and direct.
The valence top lies at Γ, and is 70% As p, 13% Zn d, 11% Zn p and 6% Se p. Its inverse masses along x, y and z are 1.04, 8.63 and 0.27 per electron mass.
The conduction bottom lies at Γ, and is 43% Zn s, 30% Se s, 9% As s, 7% Na s and 3% As p. Its inverse masses along x, y and z are 6.95, 7.15 and 5.11 per electron mass.
The relaxation and the bands in r²SCAN+rVV10 took 23.99 CPU core-hours.
In our DFT code, on that code's own k-mesh, r²SCAN without rVV10 gives a gap of 0.82 eV and the hybrid with 13.7% exact exchange 1.53 eV. That share is 1/ε∞, with ε∞ = 7.27 from r²SCAN's linear response for this state. Adding the shift gives 1.48 eV.
The r²SCAN and hybrid runs together took 0.65 CPU core-hours.

S578, an ordered state, has 20 atoms in the cell that was calculated.
Relaxed:
Pbam; a 6.799, b 14.977, c 4.170, α 90.0, β 90.0, γ 90.0
Na 2d 0.500 0.000 0.500
Na 2a 0.000 0.000 0.000
Zn 4h 0.673 0.349 0.500
Zn 4g 0.693 0.197 0.000
As 4g 0.345 0.151 0.000
Se 4h 0.827 0.118 0.500
Na has 6 As/Se at 2.84–3.26 Å; Zn has 3 or 4 As/Se at 2.39–2.57 Å.
By those neighbours, the Na polyhedra share edges with one another and form sheets; the Zn polyhedra share corners with one another and form sheets. All the bonds between cations and anions together form a three-dimensional network.
Volume 21.23 Å³/atom. Energy +28.4 meV/atom above DFT's lowest, where the learned potential had +29.8 above its own lowest of these.
On the final k-mesh, 6×4×2, the largest force is 0.042 eV/Å.
The gap is 1.51 eV, and direct.
The valence top lies at Γ, and is 48% As p, 28% Se p, 12% Zn d and 11% Zn p. Its inverse masses along x, y and z are 1.13, 0.37 and 5.00 per electron mass.
The conduction bottom lies at Γ, and is 35% Zn s, 30% As s, 19% Se s, 7% Na s and 4% Zn d. Its inverse masses along x, y and z are 9.00, 5.18 and 8.77 per electron mass.
The relaxation and the bands in r²SCAN+rVV10 took 10.29 CPU core-hours.
In our DFT code, on that code's own k-mesh, r²SCAN without rVV10 gives a gap of 1.55 eV and the hybrid with 13.2% exact exchange 2.26 eV. That share is 1/ε∞, with ε∞ = 7.58 from r²SCAN's linear response for this state. Adding the shift gives 2.22 eV.
The r²SCAN and hybrid runs together took 0.25 CPU core-hours.

S579, an ordered state, has 10 atoms in the cell that was calculated.
Relaxed:
Cm; a 7.058, b 4.075, c 15.166, α 90.0, β 98.8, γ 90.0
Na 2a 0.678 0.000 0.741
Na 2a 0.180 0.000 0.244
Zn 2a 0.112 0.000 0.043
Zn 2a 0.949 0.000 0.554
Zn 2a 0.395 0.000 0.888
Zn 2a 0.564 0.000 0.398
As 2a 0.058 0.000 0.878
As 2a 0.895 0.000 0.389
Se 2a 0.801 0.000 0.110
Se 2a 0.303 0.000 0.618
Na has 6 As/Se at 2.98–3.20 Å; Zn has 3 or 4 As/Se at 2.36–2.56 Å.
By those neighbours, the Na polyhedra share edges with one another and form sheets; the Zn polyhedra share corners with one another and form sheets. All the bonds between cations and anions together form a three-dimensional network.
Volume 21.55 Å³/atom. Energy +24.8 meV/atom above DFT's lowest, where the learned potential had +29.8 above its own lowest of these.
On the final k-mesh, 7×7×2, the largest force is 0.015 eV/Å.
The gap is 0.92 eV, and direct to within 0.005 eV.
The valence top lies at A, and is 65% As p, 16% Zn p, 14% Zn d and 3% Se p, 2-fold degenerate or nearly so. Its inverse masses along x, y and z, as a mean over those bands, are 6.35, 6.35 and 0.05 per electron mass.
The conduction bottom lies at Γ, and is 39% Zn s, 29% Se s, 15% As s, 8% Na s and 3% Zn d. Its inverse masses along x, y and z are 8.17, 8.16 and 5.37 per electron mass.
The relaxation and the bands in r²SCAN+rVV10 took 5.75 CPU core-hours.
In our DFT code, on that code's own k-mesh, r²SCAN without rVV10 gives a gap of 0.97 eV and the hybrid with 14.1% exact exchange 1.68 eV. That share is 1/ε∞, with ε∞ = 7.09 from r²SCAN's linear response for S4, since this one's own ε∞ wasn't calculated. Adding the shift gives 1.63 eV.
The r²SCAN and hybrid runs together took 0.84 CPU core-hours.

S605, an ordered state, has 5 atoms in the cell that was calculated.
Relaxed:
R3m; a 4.078, b 4.078, c 22.524, α 90.0, β 90.0, γ 120.0
Na 3a 0.000 0.000 0.274
Zn 3a 0.667 0.333 0.067
Zn 3a 0.333 0.667 0.171
As 3a 0.667 0.333 0.177
Se 3a 0.000 0.000 0.024
Na has 6 As/Se at 3.02–3.21 Å; Zn has 3 or 4 As/Se at 2.36–2.55 Å.
By those neighbours, the Na polyhedra share edges with one another and form sheets; the Zn polyhedra share corners with one another and form sheets. All the bonds between cations and anions together form a three-dimensional network.
Volume 21.62 Å³/atom. Energy +28.1 meV/atom above DFT's lowest, where the learned potential had +31.4 above its own lowest of these.
On the final k-mesh, 7×7×3, the largest force is 0.035 eV/Å.
The gap is 0.87 eV, and the smallest direct one 0.92 eV.
The valence top lies at T, and is 66% As p, 16% Zn p and 14% Zn d, 2-fold degenerate or nearly so. Its inverse masses along x, y and z, as a mean over those bands, are 6.44, 6.44 and 0.16 per electron mass.
The conduction bottom lies at Γ, and is 38% Zn s, 29% Se s, 17% As s, 8% Na s and 4% Zn d. Its inverse masses along x, y and z are 8.51, 8.51 and 5.37 per electron mass.
The relaxation and the bands in r²SCAN+rVV10 took 2.07 CPU core-hours.
In our DFT code, on that code's own k-mesh, r²SCAN without rVV10 gives a gap of 0.94 eV and the hybrid with 13.5% exact exchange 1.61 eV. That share is 1/ε∞, with ε∞ = 7.42 from r²SCAN's linear response for this state. Adding the shift gives 1.55 eV.
The r²SCAN and hybrid runs together took 0.1 CPU core-hours.
